# The electronic structure of HgXe2F6, state by state

The nominal charges in HgXe2F6 are Hg +2, Xe +2 and F -1. A search with a learned interatomic potential found its low states, of which a few were chosen to stand for the rest. The states were relaxed in DFT (VASP 6.6.1, r²SCAN+rVV10, PAW, a cutoff of 600 eV, no spin-orbit coupling and no U), keeping their symmetry. They were picked by the potential's energies, as the lowest states of the close polymorphs and of some unlike ones, so some low states are left out. The relaxations used a coarser k-mesh than the final energies and bands. A structure is given by its space group, its conventional cell in Å and degrees, and one atom of each site, with its Wyckoff position and fractional coordinates. Wave vectors and meshes refer to the primitive cell that was calculated, which isn't always the one printed. An atom's neighbours are those within 1.2 times the distance of its nearest, with each distance scaled by the two atoms' covalent radii, and any within the sum of those radii.

S1, an ordered state, has 54 atoms in the cell that was calculated.
Its relaxation, from the learned potential's structure, with the volume in Å³/atom, the pressure in GPa, the largest force in eV/Å and the energy in meV/atom above the last step's:
18.395 +1.33 0.394 +3.28
18.084 +1.84 0.391 +3.65
18.294 +0.60 0.166 +0.81
18.250 -0.02 0.078 +0.15
18.167 -0.06 0.154 +0.13
18.138 +0.07 0.084 +0.07
18.170 +0.07 0.043 +0.01
18.167 +0.01 0.046 -0.01
18.137 +0.04 0.028 0.00
Relaxed:
Pm; a 3.984, b 4.188, c 58.700, α 90.0, β 90.0, γ 90.0
Hg 1a 0.366 0.000 0.874
Hg 1b 0.858 0.500 0.920
Hg 1b 0.864 0.500 0.737
Hg 1a 0.364 0.000 0.783
Hg 1b 0.865 0.500 0.828
Hg 1a 0.355 0.000 0.691
Xe 1b 0.069 0.500 0.396
Xe 1a 0.569 0.000 0.456
Xe 1a 0.587 0.000 0.974
Xe 1a 0.577 0.000 0.215
Xe 1b 0.075 0.500 0.275
Xe 1a 0.572 0.000 0.336
Xe 1b 0.078 0.500 0.035
Xe 1a 0.576 0.000 0.095
Xe 1b 0.077 0.500 0.155
Xe 1b 0.069 0.500 0.516
Xe 1a 0.575 0.000 0.576
Xe 1b 0.084 0.500 0.637
F 1b 0.070 0.500 0.361
F 1a 0.569 0.000 0.370
F 1a 0.568 0.000 0.422
F 1b 0.068 0.500 0.430
F 1b 0.069 0.500 0.482
F 1a 0.567 0.000 0.490
F 1a 0.577 0.000 0.181
F 1b 0.077 0.500 0.189
F 1b 0.076 0.500 0.241
F 1a 0.577 0.000 0.250
F 1a 0.573 0.000 0.301
F 1b 0.073 0.500 0.310
F 1b 0.081 0.500 0.000
F 1a 0.576 0.000 0.009
F 1a 0.575 0.000 0.060
F 1b 0.075 0.500 0.069
F 1b 0.075 0.500 0.121
F 1a 0.576 0.000 0.129
F 1a 0.781 0.000 0.851
F 1b 0.283 0.500 0.852
F 1b 0.450 0.500 0.897
F 1a 0.943 0.000 0.896
F 1a 0.612 0.000 0.940
F 1b 0.170 0.500 0.947
F 1b 0.440 0.500 0.715
F 1a 0.947 0.000 0.714
F 1a 0.782 0.000 0.760
F 1b 0.279 0.500 0.760
F 1b 0.443 0.500 0.806
F 1a 0.943 0.000 0.805
F 1a 0.571 0.000 0.542
F 1b 0.071 0.500 0.551
F 1b 0.075 0.500 0.602
F 1a 0.578 0.000 0.611
F 1a 0.667 0.000 0.664
F 1b 0.108 0.500 0.671
Hg has 2 or 6 F at 2.02–2.52 Å (uncounted ones from 2.52); Xe has 2 F at 2.01–2.04 Å.
By those neighbours, the Hg polyhedra share corners and edges with one another and form sheets; no two Xe share an anion. All the bonds between cations and anions together form isolated groups and sheets.

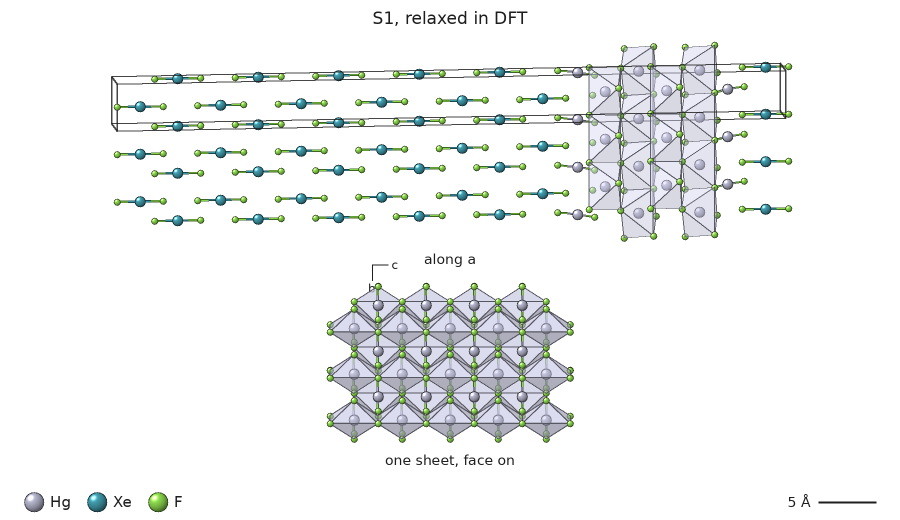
S1, relaxed in DFT, seen along a (above) and as one sheet, face on (below), with its conventional cell outlined. Polyhedra are drawn round Hg where four to nine neighbours enclose it.

Volume 18.14 Å³/atom. Energy 0.0 meV/atom above DFT's lowest, where the learned potential had 0.0 above its own lowest of these.
On the final k-mesh, 6×6×1, the largest force is 0.028 eV/Å.
The gap is 1.74 eV, and the smallest direct one 1.98 eV.
The valence top lies at k = (0.000, 0.500, 0.000) in the calculated cell's axes, and is, by the weights at the k-mesh's own edge, 56% F p, 37% Hg d and 4% Hg s. Its inverse masses along x, y and z are 0.29, -0.09 and 0.00 per electron mass.
The conduction bottom lies at k = (0.000, 0.000, 0.000) in the calculated cell's axes, and is, by the weights at the k-mesh's own edge, 39% Hg s, 28% F p, 19% Hg d and 12% F s. Its inverse masses along x, y and z are 2.17, 1.51 and 0.00 per electron mass.
The relaxation and the bands in r²SCAN+rVV10 took 13236 s on 16 CPU cores (Intel(R) Xeon(R) Processor).
In our DFT code, on that code's own k-mesh, r²SCAN without rVV10 gives a gap of 1.79 eV and the hybrid with 34.7% exact exchange 4.98 eV. That share is 1/ε∞, with ε∞ = 2.88 from r²SCAN's linear response for this state. Adding the shift gives 4.93 eV.
The bands nearest the valence top, in eV from it:
Γ: -0.41 -0.36 -0.36 -0.32 -0.30 -0.27 -0.26 -0.24 1.74 2.28 2.60 2.65 2.66 2.69 2.72 2.90
Z: -0.69 -0.69 -0.27 -0.27 -0.10 -0.10 -0.01 0.00 3.28 3.30 3.38 3.38 3.43 3.43 3.49 3.49
D: -0.69 -0.69 -0.27 -0.27 -0.10 -0.10 -0.01 0.00 3.28 3.30 3.38 3.38 3.43 3.43 3.49 3.49
B: -0.41 -0.36 -0.36 -0.32 -0.30 -0.27 -0.26 -0.24 1.74 2.28 2.60 2.65 2.66 2.67 2.79 2.79
A: -0.77 -0.75 -0.75 -0.75 -0.73 -0.72 -0.46 -0.45 3.36 3.37 3.43 3.43 3.49 3.49 3.55 3.55
E: -0.65 -0.65 -0.39 -0.39 -0.29 -0.29 -0.21 -0.21 3.25 3.26 3.31 3.31 3.40 3.40 3.51 3.51
C_2: -0.65 -0.65 -0.39 -0.39 -0.29 -0.29 -0.21 -0.21 3.25 3.26 3.31 3.31 3.40 3.40 3.51 3.51
Y_2: -0.77 -0.75 -0.75 -0.75 -0.73 -0.72 -0.46 -0.45 3.36 3.37 3.43 3.43 3.49 3.49 3.55 3.55
0.2 of the way from Γ to Z: -0.41 -0.39 -0.36 -0.34 -0.32 -0.28 -0.22 -0.17 1.87 2.38 2.66 2.72 2.72 2.76 2.78 2.96
0.4 of the way from Γ to Z: -0.42 -0.38 -0.36 -0.34 -0.27 -0.20 -0.11 -0.07 2.27 2.65 2.84 2.88 2.89 2.92 2.95 3.12
0.6 of the way from Γ to Z: -0.46 -0.44 -0.44 -0.28 -0.15 -0.08 -0.08 -0.04 2.84 2.97 3.10 3.10 3.12 3.12 3.15 3.26
0.8 of the way from Γ to Z: -0.59 -0.58 -0.37 -0.19 -0.16 -0.06 -0.04 -0.01 3.19 3.21 3.29 3.30 3.33 3.34 3.36 3.41
0.2 of the way from Z to D: -0.69 -0.69 -0.27 -0.27 -0.10 -0.10 -0.01 0.00 3.28 3.30 3.38 3.38 3.43 3.43 3.49 3.49
0.4 of the way from Z to D: -0.69 -0.69 -0.27 -0.27 -0.10 -0.10 -0.01 0.00 3.28 3.30 3.38 3.38 3.43 3.43 3.49 3.49
0.6 of the way from Z to D: -0.69 -0.69 -0.27 -0.27 -0.10 -0.10 -0.01 0.00 3.28 3.30 3.38 3.38 3.43 3.43 3.49 3.49
0.8 of the way from Z to D: -0.69 -0.69 -0.27 -0.27 -0.10 -0.10 -0.01 0.00 3.28 3.30 3.38 3.38 3.43 3.43 3.49 3.49
0.2 of the way from D to B: -0.59 -0.58 -0.37 -0.19 -0.16 -0.06 -0.04 -0.01 3.19 3.21 3.29 3.30 3.33 3.34 3.36 3.40
0.4 of the way from D to B: -0.46 -0.44 -0.44 -0.28 -0.15 -0.08 -0.08 -0.04 2.84 2.97 3.10 3.10 3.11 3.12 3.17 3.22
0.6 of the way from D to B: -0.43 -0.37 -0.37 -0.34 -0.27 -0.20 -0.11 -0.07 2.27 2.65 2.84 2.88 2.89 2.90 2.99 3.03
0.8 of the way from D to B: -0.41 -0.38 -0.38 -0.34 -0.32 -0.28 -0.22 -0.17 1.87 2.38 2.67 2.72 2.72 2.74 2.85 2.86
0.2 of the way from B to Γ: -0.41 -0.36 -0.36 -0.32 -0.30 -0.27 -0.26 -0.24 1.74 2.28 2.60 2.65 2.66 2.67 2.77 2.81
0.4 of the way from B to Γ: -0.41 -0.36 -0.36 -0.32 -0.30 -0.27 -0.26 -0.24 1.74 2.28 2.60 2.65 2.66 2.68 2.75 2.83
0.6 of the way from B to Γ: -0.41 -0.36 -0.36 -0.32 -0.30 -0.27 -0.26 -0.24 1.74 2.28 2.60 2.65 2.66 2.68 2.73 2.86
0.8 of the way from B to Γ: -0.41 -0.36 -0.36 -0.32 -0.30 -0.27 -0.26 -0.24 1.74 2.28 2.60 2.65 2.66 2.69 2.72 2.88
0.2 of the way from Γ to A: -0.45 -0.44 -0.42 -0.38 -0.38 -0.34 -0.33 -0.28 1.94 2.42 2.68 2.72 2.73 2.76 2.80 2.96
0.4 of the way from Γ to A: -0.56 -0.55 -0.49 -0.49 -0.44 -0.44 -0.41 -0.40 2.47 2.75 2.88 2.90 2.91 2.93 2.99 3.11
0.6 of the way from Γ to A: -0.65 -0.61 -0.57 -0.56 -0.54 -0.51 -0.48 -0.47 3.04 3.06 3.14 3.14 3.16 3.18 3.26 3.32
0.8 of the way from Γ to A: -0.70 -0.70 -0.68 -0.67 -0.66 -0.66 -0.47 -0.46 3.27 3.29 3.34 3.35 3.39 3.40 3.42 3.46
0.2 of the way from A to E: -0.79 -0.78 -0.71 -0.71 -0.69 -0.69 -0.44 -0.43 3.35 3.37 3.42 3.42 3.48 3.48 3.55 3.55
0.4 of the way from A to E: -0.72 -0.72 -0.64 -0.64 -0.58 -0.58 -0.40 -0.39 3.33 3.35 3.39 3.39 3.46 3.46 3.54 3.54
0.6 of the way from A to E: -0.68 -0.67 -0.53 -0.53 -0.44 -0.44 -0.34 -0.33 3.30 3.31 3.35 3.36 3.43 3.43 3.53 3.53
0.8 of the way from A to E: -0.65 -0.65 -0.43 -0.43 -0.33 -0.33 -0.25 -0.25 3.27 3.28 3.32 3.33 3.41 3.41 3.52 3.52
0.2 of the way from E to Z: -0.65 -0.65 -0.38 -0.37 -0.28 -0.28 -0.21 -0.20 3.26 3.27 3.32 3.32 3.41 3.41 3.51 3.51
0.4 of the way from E to Z: -0.65 -0.65 -0.35 -0.35 -0.25 -0.25 -0.17 -0.16 3.28 3.29 3.33 3.34 3.41 3.41 3.50 3.50
0.6 of the way from E to Z: -0.67 -0.67 -0.33 -0.32 -0.20 -0.19 -0.10 -0.09 3.29 3.30 3.35 3.36 3.42 3.42 3.50 3.50
0.8 of the way from E to Z: -0.70 -0.70 -0.29 -0.29 -0.13 -0.13 -0.04 -0.03 3.29 3.30 3.37 3.37 3.42 3.43 3.49 3.49
0.2 of the way from Z to C_2: -0.70 -0.70 -0.29 -0.29 -0.13 -0.13 -0.04 -0.03 3.29 3.30 3.37 3.37 3.42 3.43 3.49 3.49
0.4 of the way from Z to C_2: -0.67 -0.67 -0.33 -0.32 -0.20 -0.19 -0.10 -0.09 3.29 3.30 3.35 3.36 3.42 3.42 3.50 3.50
0.6 of the way from Z to C_2: -0.65 -0.65 -0.35 -0.35 -0.25 -0.25 -0.17 -0.16 3.28 3.29 3.33 3.34 3.41 3.41 3.50 3.50
0.8 of the way from Z to C_2: -0.65 -0.65 -0.38 -0.37 -0.28 -0.28 -0.21 -0.20 3.26 3.27 3.32 3.32 3.41 3.41 3.51 3.51
0.2 of the way from C_2 to Y_2: -0.65 -0.65 -0.43 -0.43 -0.33 -0.33 -0.25 -0.25 3.27 3.28 3.32 3.33 3.41 3.41 3.52 3.52
0.4 of the way from C_2 to Y_2: -0.68 -0.67 -0.53 -0.53 -0.44 -0.44 -0.34 -0.33 3.30 3.31 3.35 3.36 3.43 3.43 3.53 3.53
0.6 of the way from C_2 to Y_2: -0.72 -0.72 -0.64 -0.64 -0.58 -0.58 -0.40 -0.39 3.33 3.35 3.39 3.39 3.46 3.46 3.54 3.54
0.8 of the way from C_2 to Y_2: -0.79 -0.78 -0.71 -0.71 -0.69 -0.69 -0.44 -0.43 3.35 3.37 3.42 3.42 3.48 3.48 3.55 3.55
0.2 of the way from Y_2 to Γ: -0.70 -0.70 -0.68 -0.67 -0.66 -0.66 -0.47 -0.46 3.27 3.29 3.34 3.35 3.39 3.40 3.42 3.46
0.4 of the way from Y_2 to Γ: -0.65 -0.61 -0.57 -0.56 -0.54 -0.51 -0.48 -0.47 3.04 3.06 3.14 3.14 3.16 3.19 3.25 3.35
0.6 of the way from Y_2 to Γ: -0.56 -0.55 -0.49 -0.49 -0.44 -0.44 -0.41 -0.40 2.47 2.75 2.88 2.90 2.91 2.94 2.98 3.14
0.8 of the way from Y_2 to Γ: -0.45 -0.44 -0.42 -0.38 -0.38 -0.34 -0.33 -0.28 1.94 2.42 2.68 2.72 2.73 2.76 2.79 2.97
The density of states per eV and atom, smeared by 0.1 eV, against the energy in eV from the valence top. An orbital's share counts only what lies in the atoms' spheres. Energies with no states are left out. Columns: total, F p, Xe p, Xe d, Hg s, Hg p, Hg d.
-6.8: 0.01 0.01 0.00 0.00 0.00 0.00 0.00
-6.6: 0.41 0.20 0.13 0.00 0.00 0.00 0.00
-6.4: 1.00 0.50 0.32 0.00 0.00 0.00 0.00
-6.2: 0.61 0.31 0.20 0.00 0.00 0.00 0.00
-6.0: 0.20 0.10 0.06 0.00 0.00 0.00 0.01
-5.8: 0.28 0.10 0.01 0.00 0.00 0.00 0.12
-5.6: 0.55 0.20 0.00 0.00 0.01 0.00 0.24
-5.4: 0.29 0.10 0.01 0.00 0.01 0.00 0.12
-5.2: 0.31 0.10 0.04 0.00 0.00 0.00 0.09
-5.0: 0.72 0.22 0.07 0.00 0.00 0.00 0.26
-4.8: 0.93 0.30 0.12 0.00 0.00 0.00 0.27
-4.6: 0.97 0.33 0.15 0.00 0.01 0.00 0.23
-4.4: 1.09 0.36 0.17 0.00 0.01 0.00 0.28
-4.2: 1.08 0.34 0.15 0.00 0.00 0.00 0.34
-4.0: 1.38 0.41 0.17 0.00 0.00 0.00 0.52
-3.8: 1.49 0.41 0.16 0.01 0.01 0.00 0.64
-3.6: 0.86 0.32 0.10 0.01 0.01 0.00 0.26
-3.4: 0.70 0.30 0.05 0.01 0.02 0.00 0.18
-3.2: 0.80 0.44 0.04 0.01 0.01 0.01 0.13
-3.0: 1.26 0.84 0.05 0.03 0.01 0.01 0.09
-2.8: 1.82 1.25 0.08 0.04 0.00 0.02 0.10
-2.6: 2.11 1.51 0.07 0.06 0.00 0.02 0.10
-2.4: 1.60 1.17 0.04 0.03 0.00 0.01 0.09
-2.2: 1.05 0.78 0.01 0.01 0.00 0.01 0.09
-2.0: 0.57 0.38 0.02 0.00 0.00 0.01 0.06
-1.8: 0.61 0.37 0.07 0.00 0.00 0.00 0.05
-1.6: 0.91 0.51 0.15 0.00 0.00 0.00 0.07
-1.4: 1.08 0.58 0.22 0.00 0.00 0.00 0.08
-1.2: 1.09 0.56 0.24 0.00 0.00 0.00 0.10
-1.0: 1.16 0.56 0.31 0.00 0.00 0.00 0.10
-0.8: 1.23 0.56 0.38 0.00 0.00 0.00 0.09
-0.6: 0.82 0.36 0.25 0.00 0.01 0.00 0.08
-0.4: 0.56 0.26 0.10 0.00 0.01 0.00 0.12
-0.2: 0.34 0.17 0.02 0.00 0.01 0.00 0.10
0.0: 0.10 0.05 0.00 0.00 0.00 0.00 0.03
2.0: 0.01 0.00 0.00 0.00 0.00 0.00 0.00
2.2: 0.01 0.00 0.00 0.00 0.00 0.00 0.00
2.4: 0.01 0.00 0.00 0.00 0.00 0.00 0.00
2.6: 0.05 0.01 0.01 0.00 0.01 0.00 0.00
2.8: 0.13 0.04 0.04 0.00 0.00 0.00 0.00
3.0: 0.20 0.06 0.07 0.00 0.00 0.00 0.00
3.2: 0.50 0.16 0.20 0.00 0.01 0.00 0.00
3.4: 0.63 0.20 0.26 0.00 0.01 0.00 0.00
3.6: 0.49 0.17 0.20 0.00 0.01 0.00 0.00
3.8: 0.29 0.10 0.11 0.00 0.01 0.00 0.00
4.0: 0.13 0.04 0.04 0.00 0.01 0.00 0.00
4.2: 0.04 0.01 0.00 0.00 0.01 0.00 0.00
4.4: 0.06 0.02 0.00 0.00 0.02 0.00 0.00
4.6: 0.10 0.03 0.00 0.00 0.04 0.00 0.00
4.8: 0.09 0.03 0.00 0.00 0.03 0.00 0.00
5.0: 0.15 0.04 0.00 0.00 0.06 0.00 0.01
5.2: 0.18 0.05 0.00 0.00 0.07 0.00 0.01
5.4: 0.17 0.05 0.00 0.00 0.07 0.00 0.01
5.6: 0.07 0.02 0.00 0.00 0.03 0.00 0.00
7.6: 0.01 0.00 0.00 0.00 0.00 0.00 0.00
7.8: 0.01 0.00 0.00 0.00 0.00 0.00 0.00
8.0: 0.05 0.00 0.00 0.01 0.00 0.00 0.00
8.2: 0.08 0.00 0.00 0.01 0.00 0.01 0.00
8.4: 0.13 0.01 0.00 0.01 0.00 0.02 0.00
8.6: 0.27 0.02 0.00 0.03 0.00 0.03 0.00
8.8: 0.37 0.03 0.00 0.03 0.01 0.05 0.00
9.0: 0.41 0.03 0.00 0.03 0.01 0.05 0.00
9.2: 0.34 0.03 0.00 0.02 0.01 0.05 0.00
9.4: 0.31 0.02 0.01 0.03 0.01 0.04 0.00
9.6: 0.49 0.03 0.02 0.06 0.00 0.03 0.00
9.8: 0.62 0.04 0.02 0.08 0.00 0.02 0.00
10.0: 0.40 0.03 0.01 0.06 0.00 0.02 0.00
10.2: 0.33 0.02 0.01 0.05 0.00 0.03 0.00
10.4: 0.25 0.02 0.01 0.03 0.00 0.03 0.00
10.6: 0.21 0.02 0.00 0.03 0.00 0.02 0.00
10.8: 0.60 0.06 0.01 0.10 0.00 0.03 0.00
11.0: 0.91 0.09 0.02 0.15 0.00 0.05 0.00
11.2: 0.88 0.07 0.03 0.15 0.00 0.05 0.00
11.4: 0.52 0.04 0.02 0.08 0.00 0.04 0.00
11.6: 0.51 0.04 0.01 0.07 0.00 0.06 0.00
11.8: 0.60 0.04 0.02 0.08 0.00 0.07 0.00
12.0: 0.59 0.04 0.02 0.09 0.00 0.07 0.00
12.2: 0.56 0.03 0.01 0.10 0.00 0.06 0.00
12.4: 0.55 0.03 0.01 0.11 0.00 0.06 0.00
12.6: 0.67 0.03 0.01 0.15 0.00 0.07 0.00
12.8: 0.50 0.03 0.01 0.10 0.00 0.06 0.00
13.0: 0.55 0.03 0.01 0.12 0.00 0.05 0.00
13.2: 0.63 0.03 0.02 0.14 0.00 0.05 0.00
13.4: 0.32 0.02 0.01 0.06 0.00 0.05 0.00
13.6: 0.29 0.02 0.01 0.05 0.00 0.05 0.00
13.8: 0.43 0.03 0.00 0.11 0.00 0.04 0.00
14.0: 0.32 0.02 0.01 0.07 0.00 0.03 0.00

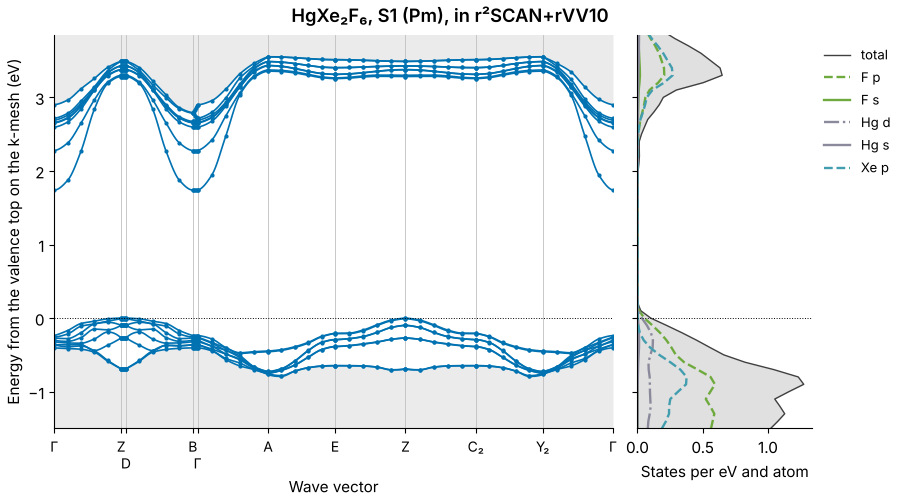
Bands and density of states of S1, in its cell of 54 atoms. The gap is 1.74 eV and indirect. The valence top lies at k = (0.00, 0.50, 0.00) in the calculated cell's axes with most weight on F p, and the conduction bottom at Γ with most on Hg s. Dots are calculated levels and lines join them in order of energy; only 16 bands round the valence top were kept, and any others lie in the grey areas.

S12, an ordered state, has 54 atoms in the cell that was calculated.
Its relaxation, from the learned potential's structure, with the volume in Å³/atom, the pressure in GPa, the largest force in eV/Å and the energy in meV/atom above the last step's:
18.531 +1.28 0.455 +3.14
18.291 +1.68 0.456 +3.39
18.432 +0.70 0.231 +0.98
18.436 -0.11 0.077 +0.26
18.364 -0.11 0.104 +0.27
18.327 +0.08 0.055 +0.24
18.351 +0.11 0.085 +0.23
18.361 -0.04 0.066 +0.13
18.320 +0.04 0.017 0.00
Relaxed:
P1; a 3.976, b 4.226, c 58.878, α 89.9, β 89.8, γ 90.0
Hg 0.608 0.498 0.124
Hg 0.115 0.998 0.079
Hg 0.100 0.997 0.261
Hg 0.605 0.498 0.215
Hg 0.107 0.998 0.170
Hg 0.134 0.996 0.371
Xe 0.906 0.996 0.605
Xe 0.417 0.496 0.545
Xe 0.382 0.498 0.024
Xe 0.395 0.497 0.784
Xe 0.896 0.997 0.725
Xe 0.399 0.497 0.665
Xe 0.893 0.998 0.964
Xe 0.395 0.498 0.904
Xe 0.895 0.997 0.844
Xe 0.928 0.996 0.485
Xe 0.430 0.495 0.425
Xe 0.845 0.497 0.316
F 0.902 0.998 0.639
F 0.400 0.495 0.631
F 0.411 0.497 0.579
F 0.911 0.994 0.571
F 0.923 0.997 0.520
F 0.424 0.494 0.511
F 0.394 0.499 0.819
F 0.896 0.996 0.810
F 0.896 0.999 0.759
F 0.396 0.496 0.750
F 0.398 0.498 0.699
F 0.896 0.995 0.690
F 0.889 0.999 0.998
F 0.397 0.497 0.990
F 0.393 0.499 0.938
F 0.896 0.996 0.930
F 0.894 0.999 0.879
F 0.396 0.496 0.870
F 0.195 0.498 0.147
F 0.693 0.997 0.147
F 0.519 0.998 0.101
F 0.026 0.497 0.102
F 0.353 0.499 0.059
F 0.799 0.998 0.052
F 0.422 0.997 0.287
F 0.863 0.496 0.281
F 0.188 0.498 0.238
F 0.697 0.997 0.238
F 0.520 0.998 0.193
F 0.018 0.497 0.192
F 0.433 0.497 0.459
F 0.931 0.995 0.451
F 0.898 0.995 0.400
F 0.422 0.494 0.391
F 0.845 0.497 0.350
F 0.371 0.996 0.341
Hg has 2 or 6 F at 1.98–2.54 Å (uncounted ones from 2.54); Xe has 2 F at 2.01–2.04 Å.
By those neighbours, the Hg polyhedra share corners and edges with one another and form isolated groups and sheets; no two Xe share an anion. All the bonds between cations and anions together form isolated groups and sheets.

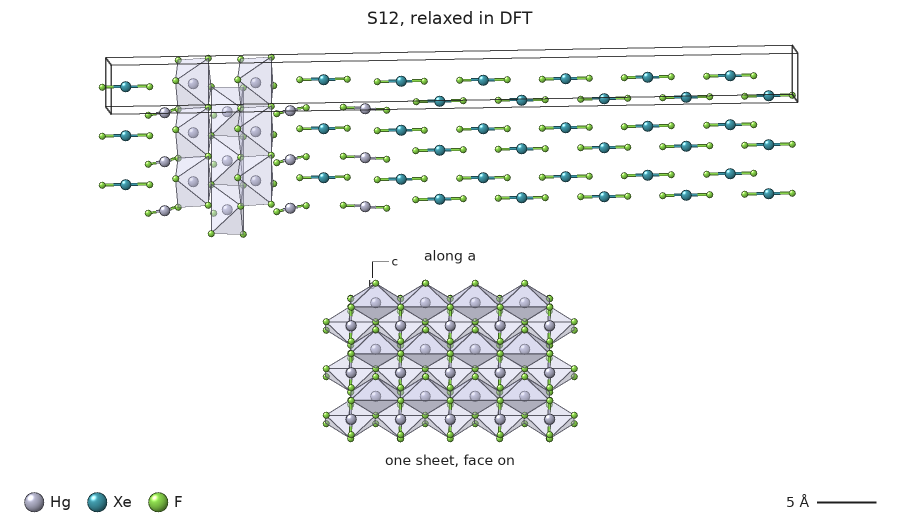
S12, relaxed in DFT, seen along a (above) and as one sheet, face on (below), with its conventional cell outlined. Polyhedra are drawn round Hg where four to nine neighbours enclose it.

Volume 18.32 Å³/atom. Energy +8.3 meV/atom above DFT's lowest, where the learned potential had +7.2 above its own lowest of these.
On the final k-mesh, 6×6×1, the largest force is 0.018 eV/Å.
The gap is 1.89 eV, and the smallest direct one 2.17 eV.
The valence top lies at k = (0.000, 0.500, 0.000) in the calculated cell's axes, and is, by the weights at the k-mesh's own edge, 56% F p, 36% Hg d, 4% Hg s and 3% Xe p. Its inverse masses along x, y and z are 0.32, 0.38 and 0.00 per electron mass.
The conduction bottom lies at k = (0.000, 0.000, 0.000) in the calculated cell's axes, and is, by the weights at the k-mesh's own edge, 34% Hg s, 30% F p, 20% Hg d, 11% F s and 4% Xe p. Its inverse masses along x, y and z are 1.95, 1.32 and 0.00 per electron mass.
The relaxation and the bands in r²SCAN+rVV10 took 17063 s on 16 CPU cores (Intel(R) Xeon(R) Processor).
In our DFT code, on that code's own k-mesh, r²SCAN without rVV10 gives a gap of 1.94 eV and the hybrid with 34.7% exact exchange 5.12 eV. That share is 1/ε∞, with ε∞ = 2.88 from r²SCAN's linear response for S1, since this one's own ε∞ wasn't calculated. Adding the shift gives 5.07 eV.
The density of states per eV and atom, smeared by 0.1 eV, against the energy in eV from the valence top. An orbital's share counts only what lies in the atoms' spheres. Energies with no states are left out. Columns: total, F p, Xe p, Xe d, Hg s, Hg p, Hg d.
-6.8: 0.07 0.03 0.02 0.00 0.00 0.00 0.00
-6.6: 0.60 0.30 0.18 0.00 0.00 0.00 0.01
-6.4: 0.94 0.47 0.30 0.00 0.00 0.00 0.01
-6.2: 0.55 0.27 0.16 0.00 0.00 0.00 0.03
-6.0: 0.27 0.11 0.04 0.00 0.00 0.00 0.07
-5.8: 0.32 0.11 0.00 0.00 0.01 0.00 0.14
-5.6: 0.46 0.17 0.00 0.00 0.01 0.00 0.20
-5.4: 0.19 0.06 0.01 0.00 0.00 0.00 0.07
-5.2: 0.41 0.12 0.05 0.00 0.00 0.00 0.14
-5.0: 0.81 0.22 0.07 0.00 0.00 0.00 0.33
-4.8: 0.94 0.29 0.12 0.00 0.00 0.00 0.29
-4.6: 1.02 0.33 0.16 0.00 0.01 0.00 0.27
-4.4: 1.11 0.35 0.17 0.00 0.01 0.00 0.32
-4.2: 1.09 0.33 0.15 0.00 0.00 0.00 0.37
-4.0: 1.38 0.42 0.18 0.00 0.01 0.00 0.50
-3.8: 1.36 0.40 0.16 0.01 0.01 0.00 0.54
-3.6: 0.78 0.31 0.09 0.01 0.01 0.00 0.21
-3.4: 0.69 0.33 0.04 0.01 0.01 0.00 0.15
-3.2: 0.93 0.55 0.04 0.02 0.01 0.01 0.12
-3.0: 1.38 0.93 0.05 0.03 0.01 0.01 0.09
-2.8: 1.84 1.27 0.08 0.04 0.00 0.02 0.10
-2.6: 1.99 1.44 0.06 0.05 0.00 0.02 0.09
-2.4: 1.37 1.02 0.03 0.02 0.00 0.01 0.07
-2.2: 0.84 0.61 0.01 0.01 0.00 0.01 0.07
-2.0: 0.62 0.41 0.03 0.00 0.00 0.01 0.06
-1.8: 0.75 0.47 0.09 0.00 0.00 0.00 0.05
-1.6: 0.95 0.54 0.16 0.00 0.00 0.00 0.07
-1.4: 1.10 0.58 0.23 0.00 0.00 0.00 0.08
-1.2: 1.10 0.56 0.25 0.00 0.00 0.00 0.10
-1.0: 1.27 0.62 0.33 0.00 0.00 0.00 0.10
-0.8: 1.26 0.58 0.37 0.00 0.01 0.00 0.10
-0.6: 0.80 0.35 0.23 0.00 0.01 0.00 0.09
-0.4: 0.46 0.22 0.07 0.00 0.01 0.00 0.10
-0.2: 0.28 0.14 0.01 0.00 0.01 0.00 0.08
0.0: 0.08 0.04 0.00 0.00 0.00 0.00 0.03
2.2: 0.01 0.00 0.00 0.00 0.00 0.00 0.00
2.4: 0.02 0.00 0.00 0.00 0.00 0.00 0.00
2.6: 0.07 0.02 0.02 0.00 0.00 0.00 0.00
2.8: 0.15 0.05 0.05 0.00 0.00 0.00 0.00
3.0: 0.26 0.08 0.10 0.00 0.00 0.00 0.00
3.2: 0.58 0.19 0.24 0.00 0.00 0.00 0.00
3.4: 0.57 0.19 0.24 0.00 0.01 0.00 0.00
3.6: 0.42 0.15 0.17 0.00 0.01 0.00 0.00
3.8: 0.23 0.08 0.09 0.00 0.01 0.00 0.00
4.0: 0.07 0.02 0.02 0.00 0.01 0.00 0.00
4.2: 0.05 0.01 0.00 0.00 0.01 0.00 0.00
4.4: 0.07 0.02 0.00 0.00 0.02 0.00 0.00
4.6: 0.07 0.02 0.00 0.00 0.02 0.00 0.00
4.8: 0.13 0.04 0.00 0.00 0.04 0.00 0.01
5.0: 0.17 0.05 0.00 0.00 0.06 0.00 0.01
5.2: 0.18 0.05 0.00 0.00 0.07 0.00 0.01
5.4: 0.17 0.05 0.00 0.00 0.07 0.00 0.01
5.6: 0.08 0.02 0.00 0.00 0.03 0.00 0.00
7.2: 0.01 0.00 0.00 0.00 0.00 0.00 0.00
7.4: 0.01 0.00 0.00 0.00 0.00 0.00 0.00
7.6: 0.02 0.00 0.00 0.00 0.00 0.00 0.00
7.8: 0.03 0.00 0.00 0.00 0.00 0.00 0.00
8.0: 0.08 0.00 0.00 0.01 0.00 0.01 0.00
8.2: 0.10 0.01 0.00 0.01 0.00 0.01 0.00
8.4: 0.16 0.01 0.00 0.01 0.00 0.02 0.00
8.6: 0.31 0.02 0.00 0.03 0.00 0.03 0.00
8.8: 0.36 0.03 0.00 0.03 0.00 0.05 0.00
9.0: 0.39 0.03 0.00 0.03 0.01 0.05 0.00
9.2: 0.33 0.03 0.00 0.02 0.01 0.05 0.00
9.4: 0.38 0.03 0.01 0.04 0.00 0.04 0.00
9.6: 0.51 0.03 0.02 0.06 0.00 0.03 0.00
9.8: 0.58 0.04 0.02 0.07 0.00 0.03 0.00
10.0: 0.38 0.03 0.01 0.05 0.00 0.03 0.00
10.2: 0.32 0.02 0.01 0.04 0.00 0.03 0.00
10.4: 0.28 0.03 0.01 0.03 0.00 0.04 0.00
10.6: 0.31 0.03 0.01 0.05 0.00 0.03 0.00
10.8: 0.67 0.07 0.02 0.11 0.00 0.03 0.00
11.0: 0.88 0.08 0.02 0.15 0.00 0.04 0.00

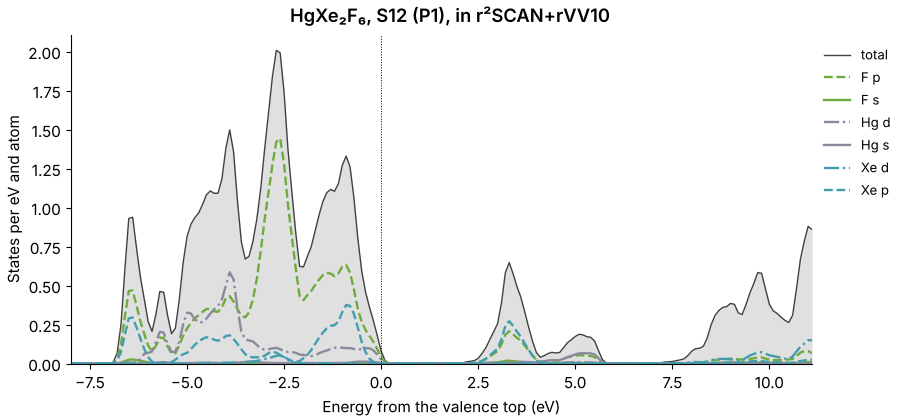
Density of states of S12, smeared by 0.1 eV. The gap on the k-mesh is 1.89 eV. The valence top has most weight on F p, and the conduction bottom on Hg s. No bands along a path were calculated for this cell of 54 atoms.

S2, an ordered state, has 54 atoms in the cell that was calculated.
Its relaxation, from the learned potential's structure, with the volume in Å³/atom, the pressure in GPa, the largest force in eV/Å and the energy in meV/atom above the last step's:
18.326 +1.36 0.397 +3.32
18.576 +1.03 0.396 +3.52
18.227 +0.78 0.206 +1.16
18.234 -0.12 0.084 +0.20
18.099 -0.04 0.071 +0.03
18.086 +0.07 0.048 +0.07
18.123 +0.08 0.036 0.00
Relaxed:
P1; a 3.972, b 4.191, c 58.794, α 89.8, β 89.1, γ 90.0
Hg 0.023 0.835 0.875
Hg 0.518 0.335 0.920
Hg 0.268 0.336 0.737
Hg 0.907 0.836 0.783
Hg 0.533 0.336 0.829
Hg 0.779 0.837 0.691
Xe 0.125 0.339 0.396
Xe 0.606 0.839 0.456
Xe 0.764 0.834 0.975
Xe 0.686 0.837 0.215
Xe 0.166 0.338 0.275
Xe 0.646 0.839 0.336
Xe 0.248 0.335 0.035
Xe 0.728 0.835 0.095
Xe 0.207 0.336 0.155
Xe 0.090 0.339 0.516
Xe 0.572 0.838 0.576
Xe 0.051 0.338 0.636
F 0.138 0.338 0.361
F 0.637 0.840 0.370
F 0.612 0.838 0.421
F 0.112 0.341 0.430
F 0.100 0.338 0.482
F 0.599 0.840 0.490
F 0.696 0.835 0.181
F 0.190 0.338 0.190
F 0.180 0.336 0.241
F 0.675 0.839 0.250
F 0.653 0.837 0.301
F 0.150 0.340 0.310
F 0.261 0.333 0.001
F 0.763 0.835 0.009
F 0.737 0.833 0.061
F 0.234 0.336 0.069
F 0.223 0.334 0.121
F 0.718 0.837 0.129
F 0.611 0.835 0.851
F 0.111 0.336 0.852
F 0.932 0.335 0.898
F 0.441 0.835 0.897
F 0.754 0.833 0.940
F 0.199 0.334 0.947
F 0.693 0.337 0.714
F 0.184 0.837 0.713
F 0.337 0.836 0.760
F 0.843 0.336 0.760
F 0.967 0.335 0.806
F 0.472 0.836 0.805
F 0.581 0.837 0.542
F 0.079 0.340 0.550
F 0.068 0.337 0.602
F 0.562 0.839 0.610
F 0.475 0.838 0.664
F 0.025 0.338 0.671
Hg has 2 or 6 F at 2.03–2.53 Å (uncounted ones from 2.52); Xe has 2 F at 2.01–2.04 Å.
By those neighbours, the Hg polyhedra share corners and edges with one another and form sheets; no two Xe share an anion. All the bonds between cations and anions together form isolated groups and sheets.

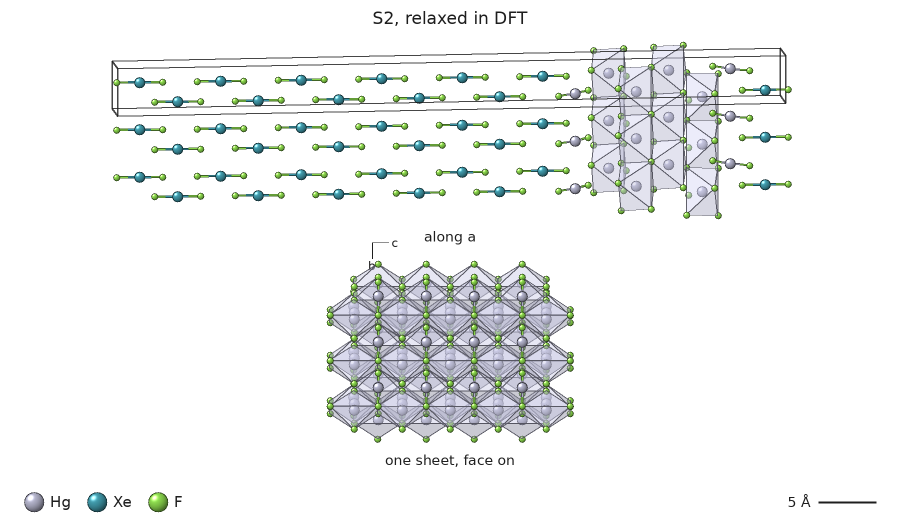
S2, relaxed in DFT, seen along a (above) and as one sheet, face on (below), with its conventional cell outlined. Polyhedra are drawn round Hg where four to nine neighbours enclose it.

Volume 18.12 Å³/atom. Energy +1.0 meV/atom above DFT's lowest, where the learned potential had +1.6 above its own lowest of these.
On the final k-mesh, 6×6×1, the largest force is 0.035 eV/Å.
The gap is 1.77 eV, and the smallest direct one 1.98 eV.
The valence top lies at k = (0.000, 0.500, 0.000) in the calculated cell's axes, and is, by the weights at the k-mesh's own edge, 56% F p, 35% Hg d, 5% Hg s and 4% Xe p. Its inverse masses along x, y and z are 0.22, 0.18 and 0.00 per electron mass.
The conduction bottom lies at k = (0.000, 0.000, 0.000) in the calculated cell's axes, and is, by the weights at the k-mesh's own edge, 39% Hg s, 28% F p, 19% Hg d and 11% F s. Its inverse masses along x, y and z are 2.07, 1.53 and 0.00 per electron mass.
The relaxation and the bands in r²SCAN+rVV10 took 8547 s on 16 CPU cores (AMD EPYC).
In our DFT code, on that code's own k-mesh, r²SCAN without rVV10 gives a gap of 1.81 eV and the hybrid with 34.7% exact exchange 4.99 eV. That share is 1/ε∞, with ε∞ = 2.88 from r²SCAN's linear response for S1, since this one's own ε∞ wasn't calculated. Adding the shift gives 4.95 eV.
The density of states per eV and atom, smeared by 0.1 eV, against the energy in eV from the valence top. An orbital's share counts only what lies in the atoms' spheres. Energies with no states are left out. Columns: total, F p, Xe p, Xe d, Hg s, Hg p, Hg d.
-6.8: 0.01 0.00 0.00 0.00 0.00 0.00 0.00
-6.6: 0.31 0.15 0.09 0.00 0.00 0.00 0.00
-6.4: 0.98 0.49 0.31 0.00 0.00 0.00 0.00
-6.2: 0.68 0.35 0.22 0.00 0.00 0.00 0.00
-6.0: 0.24 0.12 0.07 0.00 0.00 0.00 0.01
-5.8: 0.21 0.08 0.01 0.00 0.00 0.00 0.09
-5.6: 0.52 0.18 0.00 0.00 0.01 0.00 0.23
-5.4: 0.34 0.12 0.01 0.00 0.01 0.00 0.14
-5.2: 0.38 0.12 0.03 0.00 0.00 0.00 0.13
-5.0: 0.71 0.21 0.06 0.00 0.00 0.00 0.26
-4.8: 0.87 0.28 0.11 0.00 0.00 0.00 0.26
-4.6: 0.97 0.32 0.15 0.00 0.01 0.00 0.24
-4.4: 1.04 0.35 0.17 0.00 0.01 0.00 0.25
-4.2: 1.06 0.33 0.15 0.00 0.00 0.00 0.33
-4.0: 1.37 0.40 0.16 0.00 0.00 0.00 0.53
-3.8: 1.51 0.41 0.17 0.01 0.01 0.00 0.64
-3.6: 0.93 0.33 0.11 0.01 0.01 0.00 0.28
-3.4: 0.72 0.31 0.05 0.01 0.02 0.00 0.18
-3.2: 0.72 0.39 0.04 0.01 0.01 0.01 0.12
-3.0: 1.17 0.77 0.04 0.03 0.01 0.01 0.09
-2.8: 1.74 1.19 0.07 0.04 0.01 0.02 0.10
-2.6: 2.13 1.51 0.07 0.05 0.00 0.02 0.11
-2.4: 1.75 1.28 0.04 0.04 0.00 0.01 0.09
-2.2: 1.12 0.84 0.02 0.01 0.00 0.01 0.08
-2.0: 0.57 0.40 0.02 0.00 0.00 0.01 0.06
-1.8: 0.53 0.32 0.06 0.00 0.00 0.00 0.04
-1.6: 0.88 0.50 0.14 0.00 0.00 0.00 0.07
-1.4: 1.07 0.58 0.21 0.00 0.00 0.00 0.09
-1.2: 1.13 0.58 0.24 0.00 0.00 0.00 0.11
-1.0: 1.13 0.55 0.28 0.00 0.00 0.00 0.10
-0.8: 1.26 0.58 0.38 0.00 0.00 0.00 0.09
-0.6: 0.86 0.37 0.28 0.00 0.00 0.00 0.07
-0.4: 0.61 0.29 0.12 0.00 0.01 0.00 0.12
-0.2: 0.39 0.20 0.03 0.00 0.01 0.00 0.11
0.0: 0.09 0.05 0.00 0.00 0.00 0.00 0.03
2.2: 0.02 0.00 0.00 0.00 0.00 0.00 0.00
2.4: 0.01 0.00 0.00 0.00 0.00 0.00 0.00
2.6: 0.05 0.01 0.01 0.00 0.01 0.00 0.00
2.8: 0.11 0.03 0.03 0.00 0.00 0.00 0.00
3.0: 0.18 0.06 0.07 0.00 0.00 0.00 0.00
3.2: 0.41 0.13 0.16 0.00 0.01 0.00 0.00
3.4: 0.66 0.21 0.27 0.00 0.01 0.00 0.00
3.6: 0.52 0.17 0.21 0.00 0.01 0.00 0.00
3.8: 0.32 0.11 0.13 0.00 0.01 0.00 0.00
4.0: 0.16 0.06 0.05 0.00 0.01 0.00 0.00
4.2: 0.06 0.02 0.01 0.00 0.02 0.00 0.00
4.4: 0.07 0.02 0.00 0.00 0.03 0.00 0.00
4.6: 0.11 0.03 0.00 0.00 0.04 0.00 0.00
4.8: 0.08 0.02 0.00 0.00 0.03 0.00 0.00
5.0: 0.14 0.04 0.00 0.00 0.05 0.00 0.00
5.2: 0.17 0.05 0.00 0.00 0.07 0.00 0.01
5.4: 0.18 0.05 0.00 0.00 0.08 0.00 0.01
5.6: 0.07 0.02 0.00 0.00 0.03 0.00 0.00
7.6: 0.01 0.00 0.00 0.00 0.00 0.00 0.00
7.8: 0.01 0.00 0.00 0.00 0.00 0.00 0.00
8.0: 0.05 0.00 0.00 0.01 0.00 0.00 0.00
8.2: 0.09 0.00 0.00 0.01 0.00 0.01 0.00
8.4: 0.12 0.01 0.00 0.01 0.00 0.01 0.00
8.6: 0.25 0.02 0.00 0.02 0.00 0.03 0.00
8.8: 0.36 0.03 0.00 0.03 0.01 0.05 0.00
9.0: 0.42 0.03 0.00 0.03 0.01 0.06 0.00
9.2: 0.32 0.03 0.00 0.02 0.01 0.04 0.00
9.4: 0.27 0.02 0.01 0.02 0.01 0.04 0.00
9.6: 0.46 0.03 0.01 0.05 0.00 0.03 0.00
9.8: 0.62 0.04 0.02 0.08 0.00 0.02 0.00
10.0: 0.46 0.03 0.01 0.06 0.00 0.02 0.00
10.2: 0.33 0.02 0.01 0.05 0.00 0.03 0.00
10.4: 0.27 0.02 0.01 0.03 0.00 0.04 0.00
10.6: 0.20 0.02 0.00 0.03 0.00 0.02 0.00
10.8: 0.52 0.05 0.01 0.08 0.00 0.03 0.00
11.0: 0.84 0.09 0.02 0.14 0.00 0.04 0.00

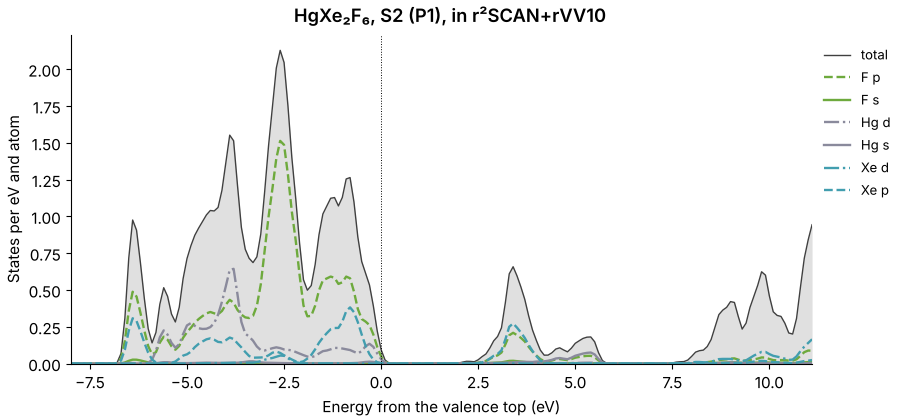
Density of states of S2, smeared by 0.1 eV. The gap on the k-mesh is 1.77 eV. The valence top has most weight on F p, and the conduction bottom on Hg s. No bands along a path were calculated for this cell of 54 atoms.

S24, an ordered state, has 18 atoms in the cell that was calculated.
Its relaxation, from the learned potential's structure, with the volume in Å³/atom, the pressure in GPa, the largest force in eV/Å and the energy in meV/atom above the last step's:
18.366 +1.17 0.347 +3.12
18.000 +1.64 0.347 +2.88
18.101 +0.06 0.072 +0.80
18.156 -0.11 0.034 +0.10
18.109 -0.01 0.011 0.00
Relaxed:
Cmce; a 15.664, b 6.732, c 6.183, α 90.0, β 90.0, γ 90.0
Hg 4a 0.500 0.000 0.500
Xe 8d 0.346 0.000 0.000
F 16g 0.157 0.200 0.014
F 8f 0.500 0.289 0.230
Hg has 2 F at 2.01 Å; Xe has 2 F at 2.02 Å.
By those neighbours, no two Hg share an anion; no two Xe share an anion. All the bonds between cations and anions together form isolated groups.

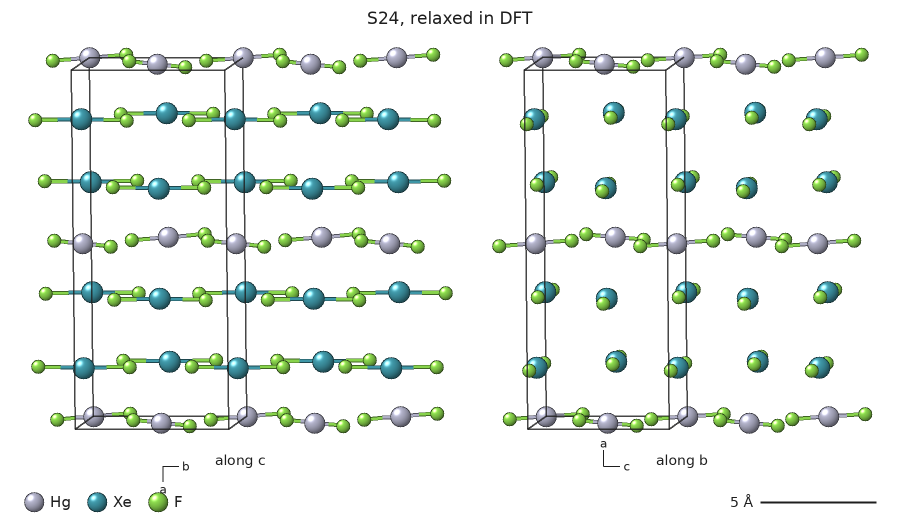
S24, relaxed in DFT, seen along c (left) and along b (right), with its conventional cell outlined.

Volume 18.11 Å³/atom. Energy +9.2 meV/atom above DFT's lowest, where the learned potential had +9.5 above its own lowest of these.
On the final k-mesh, 4×4×3, the largest force is 0.010 eV/Å.
The gap is 2.70 eV, and the smallest direct one 3.00 eV.
The valence top lies at Y, and is, by the weights at the k-mesh's own edge, 48% F p, 33% Hg d and 18% Hg s. Its inverse masses along x, y and z are 0.04, 1.12 and 0.73 per electron mass.
The conduction bottom lies at F_0, and is, by the weights at the k-mesh's own edge, 48% Xe p, 36% F p, 5% F s, 3% Hg d and 3% Xe f. Its inverse masses along x, y and z are 0.41, 1.50 and 0.70 per electron mass.
The relaxation and the bands in r²SCAN+rVV10 took 962 s on 16 CPU cores (AMD EPYC).
In our DFT code, on that code's own k-mesh, r²SCAN without rVV10 gives a gap of 2.77 eV and the hybrid with 34.7% exact exchange 5.72 eV. That share is 1/ε∞, with ε∞ = 2.88 from r²SCAN's linear response for S1, since this one's own ε∞ wasn't calculated. Adding the shift gives 5.66 eV.
The bands nearest the valence top, in eV from it:
Γ: -1.31 -1.27 -1.27 -0.95 -0.64 -0.54 -0.45 -0.01 3.15 3.41 3.42 3.66 3.85 6.16 7.52 8.41
Y: -1.25 -1.22 -0.98 -0.94 -0.85 -0.61 -0.59 0.00 3.00 3.50 3.55 3.68 3.83 6.13 8.20 8.49
F_0: -1.15 -1.09 -1.04 -1.00 -1.00 -0.88 -0.86 -0.61 2.71 2.98 3.02 3.06 4.44 5.14 8.63 8.73
DELTA_0: -1.15 -1.09 -1.04 -1.00 -1.00 -0.88 -0.86 -0.61 2.71 2.98 3.02 3.06 4.44 5.14 8.63 8.73
Z: -1.21 -1.21 -1.13 -1.13 -1.01 -1.01 -0.54 -0.54 3.44 3.44 3.67 3.67 4.54 4.54 8.91 8.91
B_0: -1.17 -1.17 -1.15 -1.15 -0.91 -0.91 -0.87 -0.87 3.03 3.03 3.14 3.14 5.09 5.09 8.71 8.71
G_0: -1.17 -1.17 -1.15 -1.15 -0.91 -0.91 -0.87 -0.87 3.03 3.03 3.14 3.14 5.09 5.09 8.71 8.71
T: -1.16 -1.16 -1.12 -1.12 -0.82 -0.82 -0.72 -0.72 3.38 3.38 3.71 3.71 4.57 4.57 8.88 8.88
S: -1.07 -1.07 -1.01 -1.01 -0.94 -0.94 -0.84 -0.84 2.81 2.81 2.98 2.98 4.79 4.79 8.67 8.67
R: -1.21 -1.21 -1.01 -1.01 -0.99 -0.99 -0.91 -0.91 3.04 3.04 3.05 3.05 5.14 5.14 8.61 8.61
0.5 of the way from Γ to Y: -1.27 -1.26 -1.24 -0.90 -0.63 -0.59 -0.56 0.00 3.06 3.45 3.49 3.67 3.84 6.14 7.80 8.35
0.5 of the way from Y to F_0: -1.28 -1.21 -0.99 -0.90 -0.89 -0.72 -0.67 -0.15 2.86 3.30 3.34 3.56 3.88 5.84 8.35 8.69
0.5 of the way from DELTA_0 to Γ: -1.28 -1.26 -1.08 -1.00 -0.83 -0.73 -0.62 -0.33 2.89 3.09 3.10 3.25 4.13 5.58 7.88 8.65
0.5 of the way from Γ to Z: -1.27 -1.26 -1.23 -0.93 -0.78 -0.77 -0.50 -0.18 3.24 3.48 3.60 3.73 3.80 5.55 8.35 8.78
0.5 of the way from Z to B_0: -1.20 -1.20 -1.12 -1.12 -0.99 -0.99 -0.76 -0.76 3.15 3.15 3.29 3.29 4.94 4.94 8.71 8.71
0.5 of the way from G_0 to T: -1.16 -1.16 -1.14 -1.14 -0.82 -0.82 -0.81 -0.81 3.23 3.23 3.51 3.51 4.78 4.78 8.94 8.94
0.5 of the way from T to Y: -1.28 -1.27 -1.07 -0.96 -0.84 -0.73 -0.71 -0.19 3.11 3.60 3.60 3.77 3.80 5.61 8.42 8.53
0.5 of the way from Γ to S: -1.31 -1.26 -1.14 -0.97 -0.78 -0.68 -0.60 -0.24 2.92 3.19 3.19 3.36 4.03 5.73 7.85 8.61
0.5 of the way from S to R: -1.14 -1.14 -1.04 -1.04 -0.94 -0.94 -0.90 -0.90 2.92 2.92 3.02 3.02 4.96 4.96 8.65 8.65
0.5 of the way from R to Z: -1.20 -1.20 -1.16 -1.16 -0.98 -0.98 -0.71 -0.71 3.21 3.21 3.38 3.38 4.86 4.86 8.76 8.76
0.5 of the way from Z to T: -1.24 -1.24 -1.11 -1.11 -0.95 -0.95 -0.60 -0.60 3.41 3.41 3.69 3.69 4.56 4.56 8.88 8.88
The density of states per eV and atom, smeared by 0.1 eV, against the energy in eV from the valence top. An orbital's share counts only what lies in the atoms' spheres. Energies with no states are left out. Columns: total, F p, Xe p, Xe d, Hg s, Hg p, Hg d.
-7.0: 0.02 0.01 0.01 0.00 0.00 0.00 0.00
-6.8: 0.38 0.19 0.11 0.00 0.00 0.00 0.00
-6.6: 0.73 0.37 0.22 0.00 0.00 0.00 0.01
-6.4: 0.90 0.42 0.20 0.00 0.00 0.00 0.13
-6.2: 0.94 0.40 0.13 0.00 0.01 0.00 0.25
-6.0: 0.35 0.14 0.03 0.00 0.01 0.00 0.11
-5.8: 0.01 0.00 0.00 0.00 0.00 0.00 0.00
-5.6: 0.01 0.00 0.00 0.00 0.00 0.00 0.00
-5.4: 0.17 0.05 0.02 0.00 0.00 0.00 0.06
-5.2: 0.83 0.21 0.08 0.00 0.00 0.00 0.35
-5.0: 0.98 0.25 0.09 0.00 0.00 0.00 0.41
-4.8: 0.69 0.18 0.08 0.00 0.00 0.00 0.26
-4.6: 1.23 0.33 0.14 0.00 0.01 0.01 0.49
-4.4: 1.41 0.39 0.17 0.00 0.01 0.01 0.54
-4.2: 1.25 0.35 0.17 0.00 0.00 0.01 0.47
-4.0: 1.16 0.38 0.17 0.01 0.01 0.01 0.35
-3.8: 0.84 0.35 0.12 0.01 0.01 0.01 0.16
-3.6: 0.80 0.36 0.11 0.01 0.01 0.01 0.13
-3.4: 0.78 0.46 0.06 0.01 0.01 0.01 0.07
-3.2: 1.12 0.75 0.05 0.02 0.00 0.01 0.06
-3.0: 1.64 1.12 0.06 0.04 0.00 0.01 0.10
-2.8: 1.60 1.14 0.04 0.04 0.00 0.01 0.09
-2.6: 1.48 1.09 0.02 0.04 0.00 0.01 0.10
-2.4: 0.74 0.54 0.01 0.02 0.00 0.01 0.05
-2.2: 0.53 0.38 0.02 0.00 0.00 0.01 0.03
-2.0: 1.18 0.88 0.04 0.00 0.00 0.01 0.02
-1.8: 0.91 0.64 0.07 0.00 0.00 0.00 0.03
-1.6: 0.76 0.38 0.17 0.00 0.01 0.00 0.06
-1.4: 1.64 0.90 0.26 0.00 0.01 0.00 0.18
-1.2: 1.85 1.00 0.34 0.00 0.01 0.00 0.19
-1.0: 1.27 0.55 0.39 0.00 0.02 0.00 0.10
-0.8: 1.02 0.41 0.36 0.00 0.01 0.00 0.06
-0.6: 0.43 0.18 0.14 0.00 0.01 0.00 0.03
-0.4: 0.17 0.07 0.02 0.00 0.01 0.00 0.04
-0.2: 0.12 0.05 0.00 0.00 0.01 0.00 0.03
0.0: 0.04 0.02 0.00 0.00 0.01 0.00 0.01
2.6: 0.01 0.00 0.00 0.00 0.00 0.00 0.00
2.8: 0.20 0.06 0.08 0.00 0.00 0.00 0.00
3.0: 0.56 0.17 0.23 0.00 0.00 0.00 0.00
3.2: 0.56 0.18 0.22 0.00 0.01 0.00 0.01
3.4: 0.54 0.18 0.21 0.00 0.01 0.00 0.01
3.6: 0.27 0.09 0.10 0.00 0.01 0.00 0.00
3.8: 0.19 0.07 0.06 0.00 0.02 0.00 0.01
4.0: 0.08 0.02 0.02 0.00 0.02 0.00 0.00
4.2: 0.12 0.03 0.01 0.00 0.03 0.00 0.01
4.4: 0.03 0.01 0.00 0.00 0.01 0.00 0.00
4.6: 0.06 0.02 0.00 0.00 0.02 0.00 0.00
4.8: 0.18 0.05 0.01 0.00 0.05 0.00 0.01
5.0: 0.17 0.05 0.01 0.00 0.05 0.00 0.01
5.2: 0.06 0.02 0.00 0.00 0.02 0.00 0.00
5.4: 0.08 0.03 0.00 0.00 0.03 0.00 0.01
5.6: 0.15 0.05 0.00 0.00 0.04 0.00 0.01
5.8: 0.05 0.01 0.00 0.00 0.01 0.00 0.00
6.0: 0.01 0.00 0.00 0.00 0.00 0.00 0.00
6.2: 0.02 0.01 0.00 0.00 0.01 0.00 0.00
7.6: 0.01 0.00 0.00 0.00 0.00 0.00 0.00
7.8: 0.02 0.00 0.00 0.00 0.00 0.00 0.00
8.0: 0.04 0.00 0.00 0.01 0.00 0.01 0.00
8.2: 0.06 0.00 0.00 0.01 0.00 0.01 0.00
8.4: 0.23 0.01 0.00 0.02 0.00 0.04 0.00
8.6: 0.42 0.04 0.01 0.03 0.00 0.07 0.00
8.8: 0.52 0.05 0.01 0.03 0.00 0.08 0.00
9.0: 0.37 0.03 0.01 0.03 0.00 0.07 0.00
9.2: 0.46 0.04 0.01 0.04 0.00 0.09 0.00
9.4: 0.32 0.03 0.01 0.03 0.00 0.05 0.00
9.6: 0.43 0.03 0.01 0.04 0.00 0.05 0.00
9.8: 0.43 0.03 0.01 0.05 0.00 0.05 0.00
10.0: 0.35 0.02 0.01 0.04 0.00 0.03 0.00
10.2: 0.46 0.03 0.01 0.06 0.00 0.04 0.00
10.4: 0.68 0.05 0.02 0.10 0.00 0.05 0.00
10.6: 0.61 0.05 0.02 0.08 0.00 0.05 0.00
10.8: 0.36 0.03 0.01 0.05 0.00 0.03 0.00
11.0: 0.33 0.02 0.01 0.06 0.00 0.02 0.00
11.2: 0.31 0.02 0.01 0.06 0.00 0.02 0.00
11.4: 0.56 0.04 0.01 0.11 0.00 0.03 0.00
11.6: 0.63 0.04 0.01 0.13 0.00 0.04 0.00

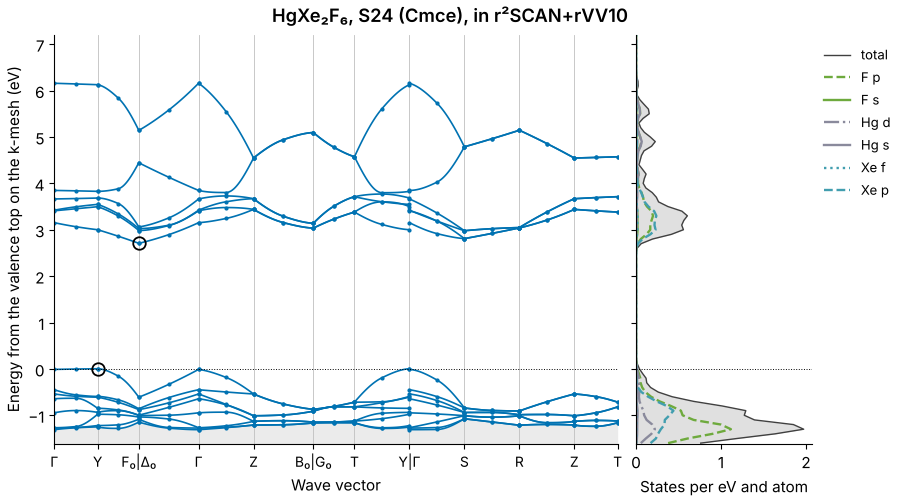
Bands and density of states of S24, in its cell of 18 atoms. The gap is 2.70 eV and indirect. The valence top lies at Y with most weight on F p, and the conduction bottom at F₀ with most on Xe p. Dots are calculated levels and lines join them in order of energy; only 16 bands round the valence top were kept, and any others lie in the grey areas. Rings mark the band edges.

S281, an ordered state, has 18 atoms in the cell that was calculated.
Relaxed:
P-1; a 3.846, b 3.850, c 24.194, α 90.8, β 93.2, γ 108.2
Hg 2i 0.603 0.352 0.432
Xe 2i 0.783 0.793 0.273
Xe 2i 0.947 0.909 0.091
F 2i 0.895 0.046 0.398
F 2i 0.448 0.456 0.325
F 2i 0.109 0.123 0.220
F 2i 0.622 0.576 0.144
F 2i 0.272 0.243 0.038
F 2i 0.693 0.329 0.536
Hg has 2 F at 2.06–2.08 Å; Xe has 2 F at 2.01–2.03 Å.
By those neighbours, no two Hg share an anion; no two Xe share an anion. All the bonds between cations and anions together form isolated groups.
Volume 18.87 Å³/atom. Energy +29.5 meV/atom above DFT's lowest, where the learned potential had +24.2 above its own lowest of these.
On the final k-mesh, 6×6×1, the largest force is 0.005 eV/Å.
The gap is 2.68 eV, and the smallest direct one 2.72 eV.
The valence top lies at k = (0.000, 0.500, 0.000) in the calculated cell's axes, and is, by the weights at the k-mesh's own edge, 59% F p, 34% Hg d and 4% Hg s. Its inverse masses along x, y and z are 0.59, 0.09 and -0.01 per electron mass.
The conduction bottom lies at Γ, and is, by the weights at the k-mesh's own edge, 51% Xe p, 37% F p, 5% F s and 4% Xe f. Its inverse masses along x, y and z are 1.12, 0.86 and 0.04 per electron mass.
The relaxation and the bands in r²SCAN+rVV10 took 1302 s on 16 CPU cores (Intel(R) Xeon(R) Processor).
In our DFT code, on that code's own k-mesh, r²SCAN without rVV10 gives a gap of 2.73 eV and the hybrid with 34.7% exact exchange 5.88 eV. That share is 1/ε∞, with ε∞ = 2.88 from r²SCAN's linear response for S1, since this one's own ε∞ wasn't calculated. Adding the shift gives 5.84 eV.

S3, an ordered state, has 54 atoms in the cell that was calculated.
Its relaxation, from the learned potential's structure, with the volume in Å³/atom, the pressure in GPa, the largest force in eV/Å and the energy in meV/atom above the last step's:
18.121 +1.42 0.418 +3.46
18.486 +0.94 0.418 +4.01
18.061 +0.42 0.145 +0.76
17.987 -0.13 0.153 +1.25
17.961 -0.10 0.135 +0.81
17.972 -0.16 0.092 +0.33
17.964 +0.05 0.053 +0.19
17.933 +0.18 0.060 +0.38
17.936 +0.04 0.065 +0.16
17.927 +0.03 0.032 +0.06
17.928 +0.05 0.022 0.00
Relaxed:
P1; a 4.036, b 4.077, c 58.847, α 90.7, β 90.9, γ 90.0
Hg 0.761 0.066 0.127
Hg 0.242 0.558 0.082
Hg 0.270 0.581 0.264
Hg 0.783 0.085 0.219
Hg 0.269 0.575 0.173
Hg 0.805 0.129 0.309
Xe 0.387 0.476 0.605
Xe 0.870 0.965 0.545
Xe 0.952 0.048 0.027
Xe 0.912 0.008 0.786
Xe 0.400 0.498 0.726
Xe 0.896 0.986 0.665
Xe 0.440 0.538 0.967
Xe 0.934 0.028 0.907
Xe 0.427 0.518 0.846
Xe 0.354 0.453 0.485
Xe 0.840 0.941 0.424
Xe 0.323 0.431 0.364
F 0.395 0.481 0.639
F 0.896 0.979 0.631
F 0.882 0.972 0.579
F 0.380 0.470 0.571
F 0.362 0.461 0.519
F 0.859 0.958 0.510
F 0.926 0.013 0.820
F 0.422 0.511 0.812
F 0.402 0.504 0.760
F 0.899 0.002 0.752
F 0.896 0.994 0.700
F 0.399 0.491 0.691
F 0.444 0.544 0.001
F 0.940 0.042 0.993
F 0.936 0.034 0.941
F 0.436 0.532 0.932
F 0.932 0.022 0.872
F 0.431 0.525 0.881
F 0.191 0.071 0.151
F 0.695 0.570 0.150
F 0.829 0.562 0.104
F 0.322 0.062 0.105
F 0.975 0.054 0.062
F 0.524 0.552 0.054
F 0.802 0.558 0.288
F 0.301 0.069 0.286
F 0.235 0.094 0.241
F 0.741 0.593 0.242
F 0.841 0.580 0.196
F 0.344 0.079 0.196
F 0.849 0.947 0.459
F 0.346 0.445 0.450
F 0.333 0.437 0.398
F 0.832 0.936 0.390
F 0.815 0.869 0.339
F 0.312 0.414 0.329
Hg has 2 to 8 F at 2.03–2.58 Å (uncounted ones from 2.46); Xe has 2 F at 2.01–2.05 Å.
By those neighbours, the Hg polyhedra share corners and edges with one another and form sheets; no two Xe share an anion. All the bonds between cations and anions together form isolated groups and sheets.

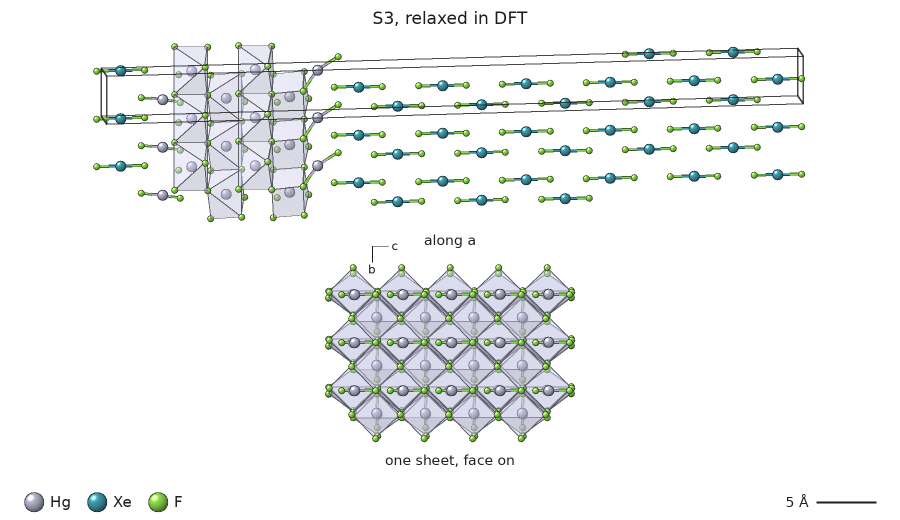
S3, relaxed in DFT, seen along a (above) and as one sheet, face on (below), with its conventional cell outlined. Polyhedra are drawn round Hg where four to nine neighbours enclose it.

Volume 17.93 Å³/atom. Energy +1.3 meV/atom above DFT's lowest, where the learned potential had +3.7 above its own lowest of these.
On the final k-mesh, 6×6×1, the largest force is 0.027 eV/Å.
The gap is 1.39 eV, and the smallest direct one 1.50 eV.
The valence top lies at k = (0.000, 0.500, 0.000) in the calculated cell's axes, and is, by the weights at the k-mesh's own edge, 57% F p, 33% Hg d, 5% Xe p and 4% Hg s. Its inverse masses along x, y and z are 0.23, 0.18 and 0.00 per electron mass.
The conduction bottom lies at k = (0.000, 0.000, 0.000) in the calculated cell's axes, and is, by the weights at the k-mesh's own edge, 51% Hg s, 23% F p, 13% F s and 11% Hg d. Its inverse masses along x, y and z are 2.47, 2.15 and 0.00 per electron mass.
The relaxation and the bands in r²SCAN+rVV10 took 12784 s on 16 CPU cores (Intel(R) Xeon(R) Processor).
In our DFT code, on that code's own k-mesh, r²SCAN without rVV10 gives a gap of 1.44 eV and the hybrid with 34.7% exact exchange 4.59 eV. That share is 1/ε∞, with ε∞ = 2.88 from r²SCAN's linear response for S1, since this one's own ε∞ wasn't calculated. Adding the shift gives 4.53 eV.
The density of states per eV and atom, smeared by 0.1 eV, against the energy in eV from the valence top. An orbital's share counts only what lies in the atoms' spheres. Energies with no states are left out. Columns: total, F p, Xe p, Xe d, Hg s, Hg p, Hg d.
-6.6: 0.07 0.04 0.02 0.00 0.00 0.00 0.00
-6.4: 0.67 0.33 0.21 0.00 0.00 0.00 0.00
-6.2: 0.91 0.46 0.29 0.00 0.00 0.00 0.00
-6.0: 0.47 0.24 0.15 0.00 0.00 0.00 0.00
-5.8: 0.19 0.08 0.03 0.00 0.00 0.00 0.04
-5.6: 0.44 0.15 0.00 0.00 0.01 0.00 0.19
-5.4: 0.44 0.15 0.00 0.00 0.01 0.00 0.19
-5.2: 0.42 0.13 0.02 0.00 0.00 0.00 0.18
-5.0: 0.70 0.21 0.06 0.00 0.00 0.00 0.26
-4.8: 0.75 0.24 0.08 0.00 0.01 0.00 0.24
-4.6: 0.90 0.30 0.13 0.00 0.01 0.00 0.23
-4.4: 1.07 0.35 0.16 0.00 0.01 0.00 0.28
-4.2: 1.19 0.37 0.16 0.00 0.01 0.00 0.38
-4.0: 1.28 0.36 0.14 0.00 0.01 0.00 0.52
-3.8: 1.45 0.41 0.17 0.01 0.01 0.00 0.59
-3.6: 1.08 0.39 0.14 0.01 0.01 0.00 0.31
-3.4: 0.79 0.34 0.08 0.01 0.01 0.00 0.18
-3.2: 0.55 0.29 0.04 0.01 0.01 0.00 0.09
-3.0: 0.88 0.55 0.04 0.02 0.00 0.01 0.08
-2.8: 1.54 1.03 0.05 0.03 0.00 0.02 0.11
-2.6: 1.93 1.33 0.08 0.04 0.00 0.02 0.11
-2.4: 2.00 1.45 0.06 0.05 0.00 0.01 0.09
-2.2: 1.39 1.03 0.03 0.02 0.00 0.01 0.08
-2.0: 0.88 0.67 0.01 0.01 0.00 0.01 0.06
-1.8: 0.47 0.31 0.03 0.00 0.00 0.00 0.04
-1.6: 0.74 0.44 0.09 0.00 0.00 0.00 0.07
-1.4: 0.91 0.49 0.16 0.00 0.00 0.00 0.08
-1.2: 1.09 0.56 0.24 0.00 0.00 0.00 0.09
-1.0: 1.04 0.52 0.23 0.00 0.00 0.00 0.11
-0.8: 1.29 0.62 0.34 0.00 0.00 0.00 0.13
-0.6: 1.17 0.52 0.35 0.00 0.00 0.00 0.11
-0.4: 0.80 0.36 0.22 0.00 0.01 0.00 0.10
-0.2: 0.42 0.20 0.08 0.00 0.01 0.00 0.08
0.0: 0.08 0.04 0.01 0.00 0.00 0.00 0.02
1.8: 0.01 0.00 0.00 0.00 0.00 0.00 0.00
2.0: 0.02 0.00 0.00 0.00 0.00 0.00 0.00
2.2: 0.01 0.00 0.00 0.00 0.00 0.00 0.00
2.4: 0.03 0.01 0.00 0.00 0.01 0.00 0.00
2.6: 0.02 0.00 0.00 0.00 0.00 0.00 0.00
2.8: 0.07 0.02 0.02 0.00 0.00 0.00 0.00
3.0: 0.16 0.05 0.05 0.00 0.01 0.00 0.00
3.2: 0.26 0.08 0.09 0.00 0.01 0.00 0.00
3.4: 0.59 0.18 0.24 0.00 0.01 0.00 0.00
3.6: 0.59 0.19 0.24 0.00 0.01 0.00 0.00
3.8: 0.45 0.16 0.18 0.00 0.01 0.00 0.00
4.0: 0.24 0.09 0.09 0.00 0.01 0.00 0.00
4.2: 0.10 0.03 0.02 0.00 0.02 0.00 0.00
4.4: 0.11 0.03 0.00 0.00 0.04 0.00 0.00
4.6: 0.09 0.03 0.00 0.00 0.03 0.00 0.00
4.8: 0.13 0.04 0.00 0.00 0.05 0.00 0.00
5.0: 0.18 0.05 0.00 0.00 0.07 0.00 0.00
5.2: 0.17 0.05 0.00 0.00 0.07 0.00 0.00
5.4: 0.11 0.03 0.00 0.00 0.05 0.00 0.00
5.6: 0.01 0.00 0.00 0.00 0.01 0.00 0.00
7.8: 0.01 0.00 0.00 0.00 0.00 0.00 0.00
8.0: 0.02 0.00 0.00 0.00 0.00 0.00 0.00
8.2: 0.08 0.00 0.00 0.01 0.00 0.01 0.00
8.4: 0.12 0.01 0.00 0.01 0.00 0.02 0.00
8.6: 0.17 0.02 0.00 0.01 0.00 0.03 0.00
8.8: 0.36 0.03 0.00 0.03 0.01 0.05 0.00
9.0: 0.39 0.03 0.00 0.03 0.01 0.06 0.00
9.2: 0.40 0.03 0.00 0.03 0.01 0.05 0.00
9.4: 0.24 0.02 0.00 0.02 0.00 0.03 0.00
9.6: 0.31 0.02 0.01 0.03 0.01 0.03 0.00
9.8: 0.45 0.03 0.01 0.06 0.00 0.02 0.00
10.0: 0.61 0.04 0.02 0.08 0.00 0.02 0.00
10.2: 0.41 0.03 0.01 0.06 0.00 0.02 0.00
10.4: 0.35 0.03 0.01 0.05 0.00 0.04 0.00
10.6: 0.18 0.02 0.00 0.02 0.00 0.02 0.00
10.8: 0.22 0.02 0.00 0.03 0.00 0.02 0.00
11.0: 0.62 0.06 0.01 0.10 0.00 0.04 0.00
11.2: 0.91 0.09 0.02 0.16 0.00 0.04 0.00

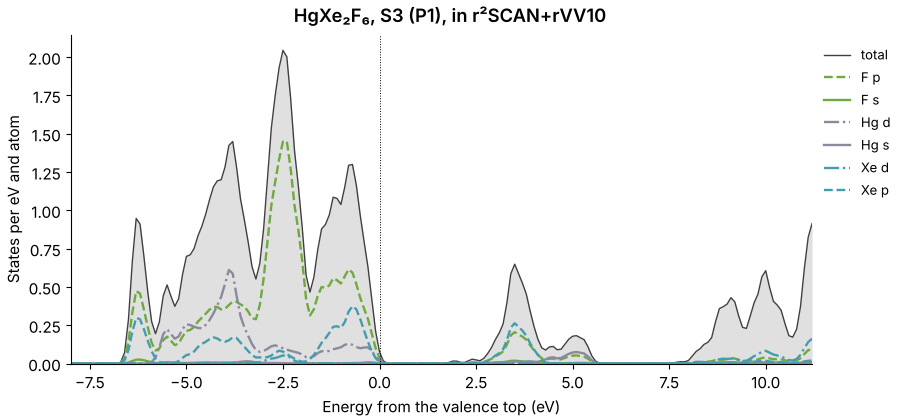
Density of states of S3, smeared by 0.1 eV. The gap on the k-mesh is 1.39 eV. The valence top has most weight on F p, and the conduction bottom on Hg s. No bands along a path were calculated for this cell of 54 atoms.

S391, an ordered state, has 18 atoms in the cell that was calculated.
Relaxed:
P-1; a 3.852, b 7.563, c 11.881, α 97.5, β 90.7, γ 101.5
Hg 2i 0.085 0.280 0.422
Xe 2i 0.108 0.738 0.910
Xe 2i 0.339 0.219 0.739
F 2i 0.001 0.434 0.237
F 2i 0.561 0.627 0.108
F 2i 0.209 0.904 0.059
F 2i 0.408 0.176 0.311
F 2i 0.734 0.368 0.532
F 2i 0.776 0.930 0.415
Hg has 2 F at 2.02–2.04 Å; Xe has 2 F at 2.01–2.02 Å.
By those neighbours, no two Hg share an anion; no two Xe share an anion. All the bonds between cations and anions together form isolated groups.
Volume 18.67 Å³/atom. Energy +29.5 meV/atom above DFT's lowest, where the learned potential had +27.5 above its own lowest of these.
On the final k-mesh, 6×3×2, the largest force is 0.015 eV/Å.
The gap is 2.74 eV, and the smallest direct one 2.77 eV.
The valence top lies at Γ, and is, by the weights at the k-mesh's own edge, 57% F p, 31% Hg d, 6% Hg s and 5% Xe p. Its inverse masses along x, y and z are 0.43, -0.01 and 0.13 per electron mass.
The conduction bottom lies at Z, and is, by the weights at the k-mesh's own edge, 45% Xe p, 40% F p, 5% F s, 4% Xe f and 3% Hg d. Its inverse masses along x, y and z are 0.66, 0.40 and 0.33 per electron mass.
The relaxation and the bands in r²SCAN+rVV10 took 1721 s on 16 CPU cores (AMD EPYC).
In our DFT code, on that code's own k-mesh, r²SCAN without rVV10 gives a gap of 2.78 eV and the hybrid with 34.7% exact exchange 5.94 eV. That share is 1/ε∞, with ε∞ = 2.88 from r²SCAN's linear response for S1, since this one's own ε∞ wasn't calculated. Adding the shift gives 5.89 eV.

S4, an ordered state, has 36 atoms in the cell that was calculated.
Its relaxation, from the learned potential's structure, with the volume in Å³/atom, the pressure in GPa, the largest force in eV/Å and the energy in meV/atom above the last step's:
18.480 +1.31 0.390 +3.12
18.785 +0.94 0.380 +3.52
18.336 +0.68 0.185 +0.80
18.392 -0.11 0.071 +0.16
18.289 -0.01 0.042 +0.04
18.269 +0.05 0.020 0.00
Relaxed:
Pm; a 3.971, b 4.235, c 39.106, α 90.0, β 90.0, γ 90.0
Hg 1a 0.897 0.000 0.103
Hg 1b 0.395 0.500 0.035
Hg 1a 0.896 0.000 0.966
Hg 1b 0.400 0.500 0.898
Xe 1a 0.655 0.000 0.275
Xe 1b 0.154 0.500 0.185
Xe 1a 0.658 0.000 0.456
Xe 1b 0.156 0.500 0.365
Xe 1a 0.664 0.000 0.636
Xe 1b 0.161 0.500 0.546
Xe 1a 0.662 0.000 0.816
Xe 1b 0.166 0.500 0.726
F 1a 0.304 0.000 0.070
F 1a 0.487 0.000 0.001
F 1b 0.813 0.500 0.069
F 1b 0.137 0.500 0.133
F 1a 0.653 0.000 0.224
F 1a 0.579 0.000 0.144
F 1b 0.158 0.500 0.237
F 1b 0.155 0.500 0.314
F 1a 0.656 0.000 0.404
F 1a 0.656 0.000 0.327
F 1b 0.157 0.500 0.417
F 1b 0.159 0.500 0.494
F 1a 0.663 0.000 0.584
F 1a 0.659 0.000 0.507
F 1b 0.162 0.500 0.597
F 1b 0.167 0.500 0.674
F 1a 0.671 0.000 0.765
F 1a 0.665 0.000 0.687
F 1b 0.165 0.500 0.778
F 1b 0.081 0.500 0.858
F 1a 0.314 0.000 0.933
F 1a 0.640 0.000 0.868
F 1b 0.806 0.500 0.932
F 1b 0.986 0.500 0.000
Hg has 2 to 6 F at 2.02–2.54 Å (uncounted ones from 2.54); Xe has 2 F at 2.01–2.04 Å.
By those neighbours, the Hg polyhedra share corners and edges with one another and form isolated groups and sheets; no two Xe share an anion. All the bonds between cations and anions together form isolated groups and sheets.

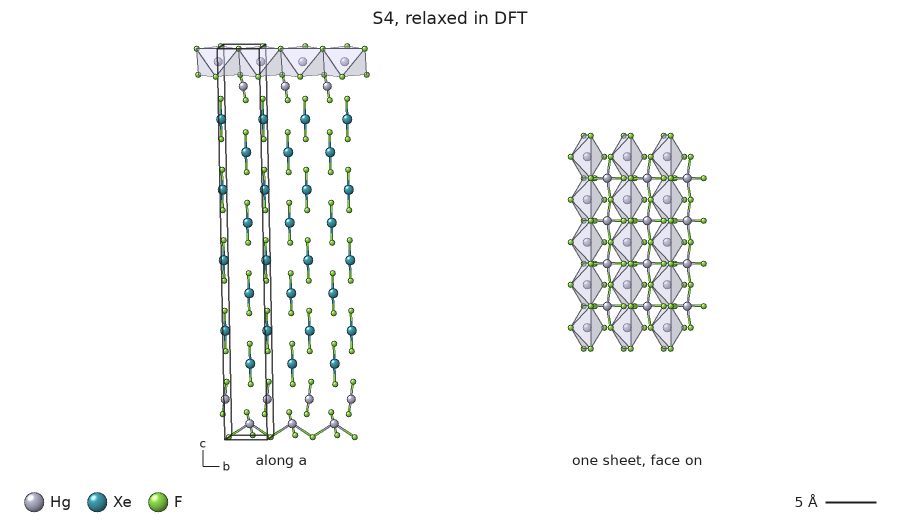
S4, relaxed in DFT, seen along a (left) and as one sheet, face on (right), with its conventional cell outlined. Polyhedra are drawn round Hg where four to nine neighbours enclose it.

Volume 18.27 Å³/atom. Energy +4.7 meV/atom above DFT's lowest, where the learned potential had +4.1 above its own lowest of these.
On the final k-mesh, 6×6×1, the largest force is 0.022 eV/Å.
The gap is 2.05 eV, and the smallest direct one 2.31 eV.
The valence top lies at k = (0.000, 0.500, 0.000) in the calculated cell's axes, and is, by the weights at the k-mesh's own edge, 56% F p, 36% Hg d and 4% Hg s. Its inverse masses along x, y and z are 0.29, -0.53 and 0.00 per electron mass.
The conduction bottom lies at k = (0.000, 0.000, 0.000) in the calculated cell's axes, and is, by the weights at the k-mesh's own edge, 31% F p, 30% Hg s, 20% Hg d, 10% F s and 7% Xe p. Its inverse masses along x, y and z are 1.81, 1.25 and 0.00 per electron mass.
The relaxation and the bands in r²SCAN+rVV10 took 2657 s on 16 CPU cores (Intel(R) Xeon(R) Processor).
In our DFT code, on that code's own k-mesh, r²SCAN without rVV10 gives a gap of 2.09 eV and the hybrid with 34.7% exact exchange 5.28 eV. That share is 1/ε∞, with ε∞ = 2.88 from r²SCAN's linear response for S1, since this one's own ε∞ wasn't calculated. Adding the shift gives 5.23 eV.
The density of states per eV and atom, smeared by 0.1 eV, against the energy in eV from the valence top. An orbital's share counts only what lies in the atoms' spheres. Energies with no states are left out. Columns: total, F p, Xe p, Xe d, Hg s, Hg p, Hg d.
-6.8: 0.02 0.01 0.01 0.00 0.00 0.00 0.00
-6.6: 0.49 0.25 0.15 0.00 0.00 0.00 0.01
-6.4: 0.97 0.49 0.31 0.00 0.00 0.00 0.00
-6.2: 0.59 0.30 0.19 0.00 0.00 0.00 0.00
-6.0: 0.18 0.09 0.05 0.00 0.00 0.00 0.02
-5.8: 0.35 0.13 0.00 0.00 0.01 0.00 0.15
-5.6: 0.56 0.20 0.00 0.00 0.01 0.00 0.24
-5.4: 0.19 0.07 0.01 0.00 0.00 0.00 0.08
-5.2: 0.27 0.09 0.04 0.00 0.00 0.00 0.07
-5.0: 0.71 0.21 0.07 0.00 0.00 0.00 0.25
-4.8: 0.97 0.30 0.12 0.00 0.00 0.00 0.29
-4.6: 1.02 0.34 0.16 0.00 0.01 0.00 0.25
-4.4: 1.09 0.36 0.17 0.00 0.01 0.00 0.29
-4.2: 1.03 0.32 0.14 0.00 0.00 0.00 0.33
-4.0: 1.39 0.41 0.17 0.00 0.00 0.00 0.52
-3.8: 1.46 0.40 0.16 0.01 0.00 0.00 0.63
-3.6: 0.87 0.32 0.10 0.01 0.01 0.00 0.25
-3.4: 0.71 0.32 0.05 0.01 0.01 0.00 0.16
-3.2: 0.81 0.45 0.04 0.01 0.01 0.01 0.12
-3.0: 1.31 0.87 0.04 0.03 0.01 0.01 0.10
-2.8: 1.84 1.26 0.08 0.04 0.01 0.02 0.11
-2.6: 2.07 1.49 0.06 0.05 0.00 0.02 0.10
-2.4: 1.55 1.14 0.03 0.03 0.00 0.01 0.08
-2.2: 0.95 0.70 0.01 0.01 0.00 0.01 0.08
-2.0: 0.50 0.32 0.02 0.00 0.00 0.01 0.05
-1.8: 0.61 0.36 0.08 0.00 0.00 0.00 0.05
-1.6: 0.98 0.56 0.16 0.00 0.00 0.00 0.07
-1.4: 1.11 0.60 0.22 0.00 0.00 0.00 0.09
-1.2: 1.08 0.55 0.24 0.00 0.00 0.00 0.10
-1.0: 1.22 0.60 0.32 0.00 0.00 0.00 0.09
-0.8: 1.29 0.61 0.37 0.00 0.00 0.00 0.10
-0.6: 0.79 0.34 0.25 0.00 0.01 0.00 0.08
-0.4: 0.56 0.26 0.09 0.00 0.02 0.00 0.12
-0.2: 0.36 0.18 0.02 0.00 0.01 0.00 0.11
0.0: 0.12 0.06 0.00 0.00 0.00 0.00 0.04
2.0: 0.01 0.00 0.00 0.00 0.00 0.00 0.00
2.2: 0.01 0.00 0.00 0.00 0.00 0.00 0.00
2.4: 0.02 0.01 0.00 0.00 0.00 0.00 0.00
2.6: 0.05 0.01 0.01 0.00 0.00 0.00 0.00
2.8: 0.13 0.04 0.04 0.00 0.00 0.00 0.00
3.0: 0.20 0.06 0.07 0.00 0.00 0.00 0.00
3.2: 0.55 0.17 0.22 0.00 0.01 0.00 0.00
3.4: 0.62 0.20 0.26 0.00 0.00 0.00 0.00
3.6: 0.45 0.15 0.19 0.00 0.01 0.00 0.00
3.8: 0.28 0.10 0.10 0.00 0.01 0.00 0.00
4.0: 0.11 0.04 0.03 0.00 0.01 0.00 0.00
4.2: 0.04 0.01 0.01 0.00 0.01 0.00 0.00
4.4: 0.05 0.01 0.00 0.00 0.02 0.00 0.00
4.6: 0.10 0.03 0.00 0.00 0.03 0.00 0.00
4.8: 0.09 0.03 0.00 0.00 0.03 0.00 0.00
5.0: 0.16 0.05 0.00 0.00 0.06 0.00 0.01
5.2: 0.16 0.05 0.00 0.00 0.06 0.00 0.01
5.4: 0.20 0.06 0.00 0.00 0.08 0.00 0.01
5.6: 0.11 0.03 0.00 0.00 0.05 0.00 0.00
5.8: 0.01 0.00 0.00 0.00 0.00 0.00 0.00
7.6: 0.01 0.00 0.00 0.00 0.00 0.00 0.00
7.8: 0.01 0.00 0.00 0.00 0.00 0.00 0.00
8.0: 0.05 0.00 0.00 0.01 0.00 0.00 0.00
8.2: 0.08 0.00 0.00 0.01 0.00 0.00 0.00
8.4: 0.14 0.01 0.00 0.01 0.00 0.01 0.00
8.6: 0.29 0.02 0.00 0.03 0.00 0.03 0.00
8.8: 0.36 0.03 0.00 0.03 0.00 0.04 0.00
9.0: 0.40 0.03 0.00 0.03 0.01 0.06 0.00
9.2: 0.32 0.03 0.00 0.02 0.01 0.05 0.00
9.4: 0.35 0.03 0.01 0.03 0.00 0.04 0.00
9.6: 0.51 0.03 0.02 0.06 0.00 0.03 0.00
9.8: 0.60 0.04 0.02 0.08 0.01 0.03 0.00
10.0: 0.41 0.03 0.01 0.06 0.00 0.03 0.00
10.2: 0.34 0.02 0.01 0.04 0.00 0.04 0.00
10.4: 0.31 0.03 0.01 0.04 0.00 0.04 0.00
10.6: 0.26 0.03 0.01 0.04 0.00 0.02 0.00
10.8: 0.62 0.06 0.02 0.10 0.00 0.03 0.00
11.0: 0.90 0.08 0.02 0.15 0.00 0.04 0.00

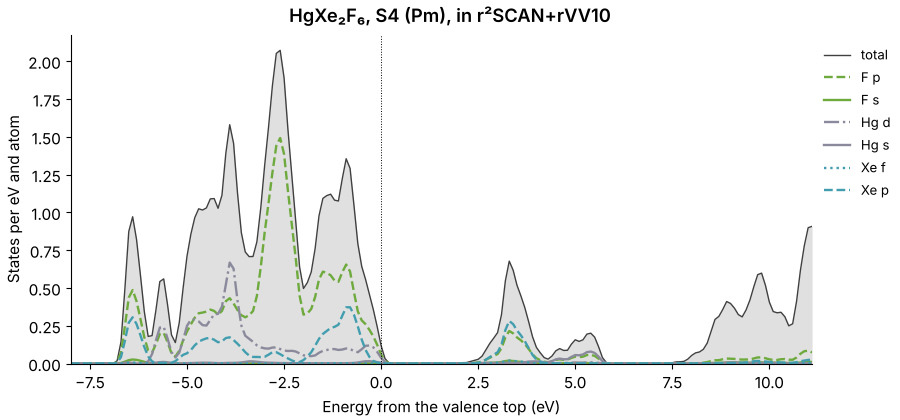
Density of states of S4, smeared by 0.1 eV. The gap on the k-mesh is 2.05 eV. The valence top has most weight on F p, and the conduction bottom on F p. No bands along a path were calculated for this cell of 36 atoms.

S44, an ordered state, has 36 atoms in the cell that was calculated.
Relaxed:
P1; a 6.426, b 6.681, c 15.574, α 89.8, β 90.0, γ 90.0
Hg 0.984 0.468 0.344
Hg 0.483 0.968 0.344
Hg 0.983 0.470 0.659
Hg 0.482 0.970 0.659
Xe 0.985 0.468 0.001
Xe 0.483 0.968 0.002
Xe 0.983 0.969 0.194
Xe 0.483 0.469 0.194
Xe 0.982 0.968 0.809
Xe 0.482 0.468 0.809
Xe 0.983 0.968 0.502
Xe 0.483 0.466 0.501
F 0.296 0.968 0.502
F 0.170 0.467 0.502
F 0.483 0.667 0.002
F 0.984 0.167 0.002
F 0.464 0.167 0.190
F 0.003 0.667 0.190
F 0.502 0.167 0.812
F 0.961 0.667 0.812
F 0.763 0.683 0.345
F 0.704 0.183 0.345
F 0.702 0.754 0.658
F 0.762 0.254 0.658
F 0.462 0.770 0.814
F 0.003 0.270 0.814
F 0.504 0.771 0.191
F 0.964 0.271 0.191
F 0.205 0.253 0.345
F 0.262 0.753 0.345
F 0.203 0.685 0.658
F 0.262 0.185 0.658
F 0.670 0.967 0.502
F 0.796 0.466 0.501
F 0.984 0.770 0.001
F 0.483 0.270 0.001
Hg has 2 F at 2.02 Å; Xe has 2 F at 2.01–2.02 Å.
By those neighbours, no two Hg share an anion; no two Xe share an anion. All the bonds between cations and anions together form isolated groups.
Volume 18.57 Å³/atom. Energy +15.3 meV/atom above DFT's lowest, where the learned potential had +13.6 above its own lowest of these.
On the final k-mesh, 4×4×2, the largest force is 0.038 eV/Å.
The gap is 2.71 eV, and the smallest direct one 3.02 eV.
The valence top lies at k = (0.000, 0.000, 0.000) in the calculated cell's axes, and is, by the weights at the k-mesh's own edge, 51% F p, 32% Hg d and 15% Hg s. Its inverse masses along x, y and z are 0.88, 1.03 and 0.08 per electron mass.
The conduction bottom lies at k = (0.500, 0.000, 0.500) in the calculated cell's axes, and is, by the weights at the k-mesh's own edge, 50% Xe p, 34% F p, 6% F s, 3% Hg d and 3% Xe f, 2-fold degenerate or nearly so. Its inverse masses along x, y and z, as a mean over those bands, are 2.25, 0.45 and 0.01 per electron mass.
The relaxation and the bands in r²SCAN+rVV10 took 7757 s on 16 CPU cores (Intel(R) Xeon(R) Processor).
In our DFT code, on that code's own k-mesh, r²SCAN without rVV10 gives a gap of 2.75 eV and the hybrid with 34.7% exact exchange 5.74 eV. That share is 1/ε∞, with ε∞ = 2.88 from r²SCAN's linear response for S1, since this one's own ε∞ wasn't calculated. Adding the shift gives 5.70 eV.

S5, an ordered state, has 36 atoms in the cell that was calculated.
Its relaxation, from the learned potential's structure, with the volume in Å³/atom, the pressure in GPa, the largest force in eV/Å and the energy in meV/atom above the last step's:
18.445 +1.32 0.390 +3.15
18.768 +0.92 0.380 +3.51
18.338 +0.56 0.175 +0.66
18.357 -0.11 0.103 +0.16
18.258 +0.04 0.072 +0.06
18.302 -0.04 0.057 +0.10
18.327 +0.02 0.047 +0.08
18.294 -0.02 0.030 0.00
Relaxed:
P1; a 3.963, b 4.237, c 39.238, α 90.0, β 88.1, γ 90.0
Hg 0.359 0.001 0.645
Hg 0.885 0.502 0.576
Hg 0.406 0.002 0.508
Hg 0.067 0.502 0.439
Xe 0.544 0.002 0.817
Xe 0.490 0.002 0.997
Xe 0.077 0.502 0.726
Xe 0.017 0.502 0.907
Xe 0.429 0.002 0.177
Xe 0.359 0.002 0.357
Xe 0.899 0.502 0.267
Xe 0.960 0.502 0.087
F 0.054 0.502 0.778
F 0.803 0.002 0.543
F 0.506 0.001 0.945
F 0.109 0.501 0.674
F 0.455 0.502 0.610
F 0.005 0.502 0.958
F 0.661 0.002 0.685
F 0.529 0.003 0.868
F 0.560 0.001 0.765
F 0.964 0.001 0.611
F 0.028 0.502 0.855
F 0.306 0.501 0.541
F 0.879 0.503 0.318
F 0.475 0.002 0.048
F 0.988 0.002 0.475
F 0.920 0.501 0.215
F 0.941 0.502 0.138
F 0.473 0.502 0.472
F 0.410 0.002 0.228
F 0.312 0.002 0.409
F 0.395 0.002 0.306
F 0.448 0.001 0.125
F 0.764 0.502 0.398
F 0.979 0.501 0.035
Hg has 2 or 6 F at 2.02–2.56 Å (uncounted ones from 2.54); Xe has 2 F at 2.01–2.04 Å.
By those neighbours, the Hg polyhedra share corners and edges with one another and form sheets; no two Xe share an anion. All the bonds between cations and anions together form isolated groups and sheets.

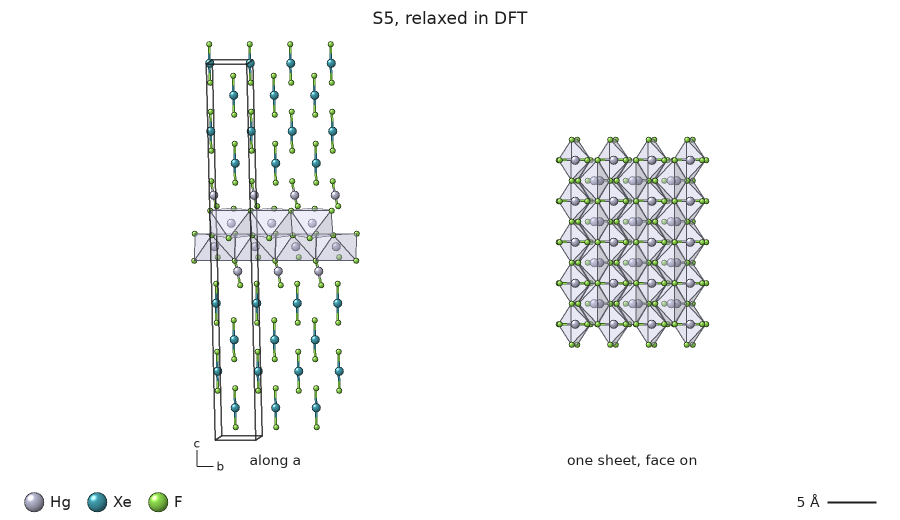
S5, relaxed in DFT, seen along a (left) and as one sheet, face on (right), with its conventional cell outlined. Polyhedra are drawn round Hg where four to nine neighbours enclose it.

Volume 18.29 Å³/atom. Energy +5.5 meV/atom above DFT's lowest, where the learned potential had +5.3 above its own lowest of these.
On the final k-mesh, 6×6×1, the largest force is 0.030 eV/Å.
The gap is 2.05 eV, and the smallest direct one 2.27 eV.
The valence top lies at k = (0.000, 0.500, 0.000) in the calculated cell's axes, and is, by the weights at the k-mesh's own edge, 56% F p, 35% Hg d, 5% Hg s and 4% Xe p. Its inverse masses along x, y and z are 0.25, 0.19 and 0.00 per electron mass.
The conduction bottom lies at k = (0.000, 0.000, 0.000) in the calculated cell's axes, and is, by the weights at the k-mesh's own edge, 32% Hg s, 31% F p, 19% Hg d, 10% F s and 6% Xe p. Its inverse masses along x, y and z are 1.79, 1.29 and 0.00 per electron mass.
The relaxation and the bands in r²SCAN+rVV10 took 5391 s on 16 CPU cores (Intel(R) Xeon(R) Processor @ 2.80GHz).
In our DFT code, on that code's own k-mesh, r²SCAN without rVV10 gives a gap of 2.09 eV and the hybrid with 34.7% exact exchange 5.27 eV. That share is 1/ε∞, with ε∞ = 2.88 from r²SCAN's linear response for S1, since this one's own ε∞ wasn't calculated. Adding the shift gives 5.23 eV.
The density of states per eV and atom, smeared by 0.1 eV, against the energy in eV from the valence top. An orbital's share counts only what lies in the atoms' spheres. Energies with no states are left out. Columns: total, F p, Xe p, Xe d, Hg s, Hg p, Hg d.
-6.8: 0.01 0.00 0.00 0.00 0.00 0.00 0.00
-6.6: 0.34 0.17 0.10 0.00 0.00 0.00 0.00
-6.4: 0.97 0.48 0.30 0.00 0.00 0.00 0.01
-6.2: 0.68 0.35 0.22 0.00 0.00 0.00 0.00
-6.0: 0.23 0.11 0.07 0.00 0.00 0.00 0.01
-5.8: 0.26 0.10 0.01 0.00 0.00 0.00 0.11
-5.6: 0.52 0.19 0.00 0.00 0.01 0.00 0.23
-5.4: 0.30 0.11 0.00 0.00 0.01 0.00 0.12
-5.2: 0.29 0.09 0.03 0.00 0.00 0.00 0.10
-5.0: 0.70 0.20 0.06 0.00 0.00 0.00 0.26
-4.8: 0.88 0.27 0.11 0.00 0.00 0.00 0.27
-4.6: 1.03 0.34 0.16 0.00 0.01 0.00 0.26
-4.4: 1.02 0.34 0.17 0.00 0.01 0.00 0.25
-4.2: 1.06 0.33 0.15 0.00 0.00 0.00 0.34
-4.0: 1.34 0.39 0.16 0.00 0.00 0.00 0.52
-3.8: 1.52 0.41 0.17 0.01 0.00 0.00 0.65
-3.6: 0.92 0.34 0.12 0.01 0.01 0.00 0.27
-3.4: 0.73 0.32 0.06 0.01 0.02 0.00 0.17
-3.2: 0.73 0.39 0.04 0.01 0.01 0.01 0.12
-3.0: 1.19 0.78 0.04 0.03 0.01 0.01 0.10
-2.8: 1.74 1.19 0.07 0.04 0.01 0.02 0.11
-2.6: 2.09 1.49 0.07 0.05 0.00 0.02 0.10
-2.4: 1.70 1.25 0.04 0.04 0.00 0.01 0.08
-2.2: 1.05 0.78 0.01 0.01 0.00 0.01 0.07
-2.0: 0.50 0.34 0.01 0.00 0.00 0.00 0.05
-1.8: 0.55 0.33 0.06 0.00 0.00 0.00 0.05
-1.6: 0.97 0.56 0.15 0.00 0.00 0.00 0.08
-1.4: 1.09 0.60 0.21 0.00 0.00 0.00 0.09
-1.2: 1.12 0.57 0.24 0.00 0.00 0.00 0.10
-1.0: 1.17 0.59 0.29 0.00 0.00 0.00 0.09
-0.8: 1.35 0.64 0.38 0.00 0.00 0.00 0.10
-0.6: 0.87 0.38 0.28 0.00 0.01 0.00 0.07
-0.4: 0.57 0.26 0.11 0.00 0.01 0.00 0.11
-0.2: 0.41 0.21 0.03 0.00 0.01 0.00 0.12
0.0: 0.11 0.06 0.00 0.00 0.00 0.00 0.04
2.0: 0.01 0.00 0.00 0.00 0.00 0.00 0.00
2.2: 0.01 0.00 0.00 0.00 0.00 0.00 0.00
2.4: 0.02 0.00 0.00 0.00 0.00 0.00 0.00
2.6: 0.04 0.01 0.01 0.00 0.00 0.00 0.00
2.8: 0.12 0.03 0.04 0.00 0.00 0.00 0.00
3.0: 0.19 0.06 0.07 0.00 0.00 0.00 0.00
3.2: 0.45 0.14 0.18 0.00 0.01 0.00 0.00
3.4: 0.65 0.21 0.27 0.00 0.01 0.00 0.00
3.6: 0.48 0.16 0.20 0.00 0.01 0.00 0.00
3.8: 0.33 0.11 0.12 0.00 0.01 0.00 0.00
4.0: 0.13 0.04 0.04 0.00 0.01 0.00 0.00
4.2: 0.04 0.01 0.01 0.00 0.01 0.00 0.00
4.4: 0.06 0.02 0.00 0.00 0.02 0.00 0.00
4.6: 0.10 0.03 0.00 0.00 0.03 0.00 0.00
4.8: 0.10 0.03 0.00 0.00 0.03 0.00 0.00
5.0: 0.15 0.04 0.00 0.00 0.05 0.00 0.01
5.2: 0.15 0.04 0.00 0.00 0.06 0.00 0.01
5.4: 0.20 0.06 0.00 0.00 0.08 0.00 0.01
5.6: 0.11 0.03 0.00 0.00 0.04 0.00 0.00
5.8: 0.01 0.00 0.00 0.00 0.00 0.00 0.00
7.6: 0.01 0.00 0.00 0.00 0.00 0.00 0.00
7.8: 0.01 0.00 0.00 0.00 0.00 0.00 0.00
8.0: 0.05 0.00 0.00 0.01 0.00 0.00 0.00
8.2: 0.09 0.00 0.00 0.01 0.00 0.01 0.00
8.4: 0.13 0.01 0.00 0.01 0.00 0.02 0.00
8.6: 0.26 0.02 0.00 0.02 0.00 0.03 0.00
8.8: 0.37 0.03 0.00 0.03 0.00 0.05 0.00
9.0: 0.39 0.03 0.00 0.03 0.01 0.05 0.00
9.2: 0.32 0.03 0.00 0.02 0.01 0.04 0.00
9.4: 0.31 0.02 0.01 0.03 0.00 0.04 0.00
9.6: 0.46 0.03 0.01 0.06 0.00 0.02 0.00
9.8: 0.64 0.04 0.02 0.08 0.01 0.03 0.00
10.0: 0.44 0.03 0.01 0.06 0.00 0.03 0.00
10.2: 0.34 0.02 0.01 0.04 0.00 0.04 0.00
10.4: 0.30 0.03 0.01 0.03 0.00 0.05 0.00
10.6: 0.28 0.03 0.01 0.04 0.00 0.03 0.00
10.8: 0.54 0.06 0.01 0.09 0.00 0.03 0.00
11.0: 0.85 0.08 0.02 0.14 0.00 0.04 0.00

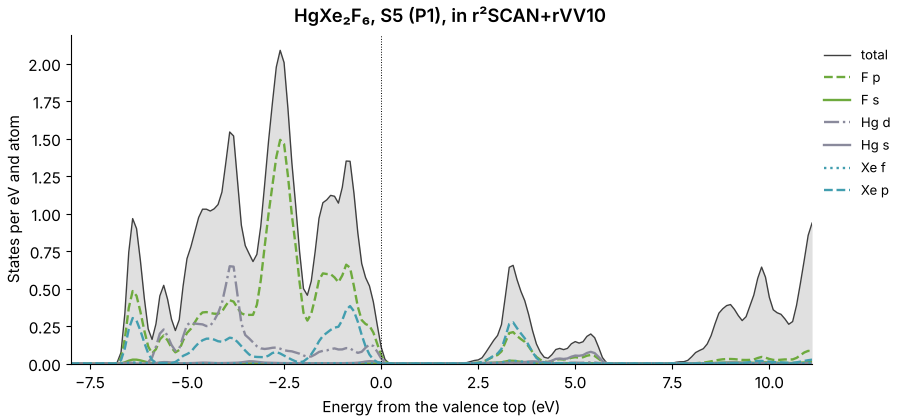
Density of states of S5, smeared by 0.1 eV. The gap on the k-mesh is 2.05 eV. The valence top has most weight on F p, and the conduction bottom on Hg s. No bands along a path were calculated for this cell of 36 atoms.

S53, an ordered state, has 36 atoms in the cell that was calculated.
Relaxed:
P1; a 6.536, b 6.678, c 15.531, α 90.1, β 90.0, γ 90.0
Hg 0.987 0.463 0.347
Hg 0.487 0.962 0.348
Hg 0.987 0.464 0.656
Hg 0.487 0.964 0.656
Xe 0.989 0.465 0.997
Xe 0.489 0.965 0.997
Xe 0.986 0.962 0.198
Xe 0.486 0.462 0.198
Xe 0.988 0.965 0.806
Xe 0.489 0.464 0.806
Xe 0.987 0.964 0.502
Xe 0.487 0.464 0.502
F 0.294 0.927 0.502
F 0.180 0.427 0.502
F 0.491 0.664 0.999
F 0.989 0.164 0.999
F 0.180 0.420 0.194
F 0.292 0.920 0.194
F 0.517 0.164 0.809
F 0.960 0.664 0.809
F 0.690 0.735 0.348
F 0.284 0.190 0.348
F 0.704 0.750 0.655
F 0.771 0.249 0.655
F 0.459 0.765 0.809
F 0.017 0.266 0.809
F 0.681 0.003 0.194
F 0.791 0.504 0.194
F 0.783 0.236 0.348
F 0.190 0.689 0.348
F 0.204 0.678 0.655
F 0.271 0.179 0.655
F 0.680 0.001 0.502
F 0.794 0.501 0.502
F 0.991 0.767 0.997
F 0.488 0.266 0.997
Hg has 2 F at 2.01–2.02 Å; Xe has 2 F at 2.01–2.02 Å.
By those neighbours, no two Hg share an anion; no two Xe share an anion. All the bonds between cations and anions together form isolated groups.
Volume 18.83 Å³/atom. Energy +18.3 meV/atom above DFT's lowest, where the learned potential had +14.4 above its own lowest of these.
On the final k-mesh, 4×4×2, the largest force is 0.037 eV/Å.
The gap is 2.73 eV, and the smallest direct one 3.11 eV.
The valence top lies at k = (0.000, 0.000, 0.000) in the calculated cell's axes, and is, by the weights at the k-mesh's own edge, 51% F p, 32% Hg d and 14% Hg s. Its inverse masses along x, y and z are 1.01, 0.82 and 0.13 per electron mass.
The conduction bottom lies at k = (0.500, 0.000, 0.500) in the calculated cell's axes, and is, by the weights at the k-mesh's own edge, 48% Xe p, 35% F p, 5% F s and 4% Hg d, 2-fold degenerate or nearly so. Its inverse masses along x, y and z, as a mean over those bands, are 1.70, 0.49 and 0.01 per electron mass.
The relaxation and the bands in r²SCAN+rVV10 took 2738 s on 16 CPU cores (Intel(R) Xeon(R) Processor).
In our DFT code, on that code's own k-mesh, r²SCAN without rVV10 gives a gap of 2.86 eV and the hybrid with 34.7% exact exchange 5.89 eV. That share is 1/ε∞, with ε∞ = 2.88 from r²SCAN's linear response for S1, since this one's own ε∞ wasn't calculated. Adding the shift gives 5.76 eV.

S6, an ordered state, has 36 atoms in the cell that was calculated.
Its relaxation, from the learned potential's structure, with the volume in Å³/atom, the pressure in GPa, the largest force in eV/Å and the energy in meV/atom above the last step's:
18.441 +1.33 0.388 +3.13
18.767 +0.92 0.378 +3.49
18.339 +0.38 0.105 +0.41
18.350 -0.09 0.072 +0.15
18.293 -0.13 0.030 +0.04
18.077 +0.21 0.131 +0.69
18.195 +0.08 0.044 +0.03
18.216 +0.07 0.026 0.00
Relaxed:
P1; a 3.962, b 4.223, c 39.224, α 90.2, β 92.5, γ 90.0
Hg 0.879 0.026 0.103
Hg 0.356 0.526 0.035
Hg 0.693 0.026 0.966
Hg 0.170 0.525 0.898
Xe 0.185 0.026 0.276
Xe 0.657 0.526 0.185
Xe 0.252 0.026 0.456
Xe 0.716 0.527 0.366
Xe 0.331 0.025 0.636
Xe 0.792 0.526 0.546
Xe 0.396 0.025 0.816
Xe 0.866 0.526 0.726
F 0.456 0.027 0.070
F 0.281 0.025 0.000
F 0.949 0.525 0.069
F 0.220 0.026 0.144
F 0.171 0.029 0.224
F 0.660 0.527 0.134
F 0.669 0.525 0.237
F 0.697 0.529 0.314
F 0.231 0.029 0.404
F 0.199 0.024 0.327
F 0.734 0.524 0.417
F 0.769 0.529 0.494
F 0.309 0.028 0.584
F 0.273 0.024 0.507
F 0.815 0.523 0.597
F 0.848 0.527 0.674
F 0.384 0.028 0.765
F 0.354 0.023 0.687
F 0.885 0.524 0.777
F 0.829 0.525 0.858
F 0.099 0.026 0.932
F 0.391 0.023 0.868
F 0.594 0.525 0.931
F 0.768 0.526 0.001
Hg has 2 or 6 F at 2.03–2.54 Å (uncounted ones from 2.53); Xe has 2 F at 2.01–2.03 Å.
By those neighbours, the Hg polyhedra share corners and edges with one another and form chains; no two Xe share an anion. All the bonds between cations and anions together form isolated groups and chains.

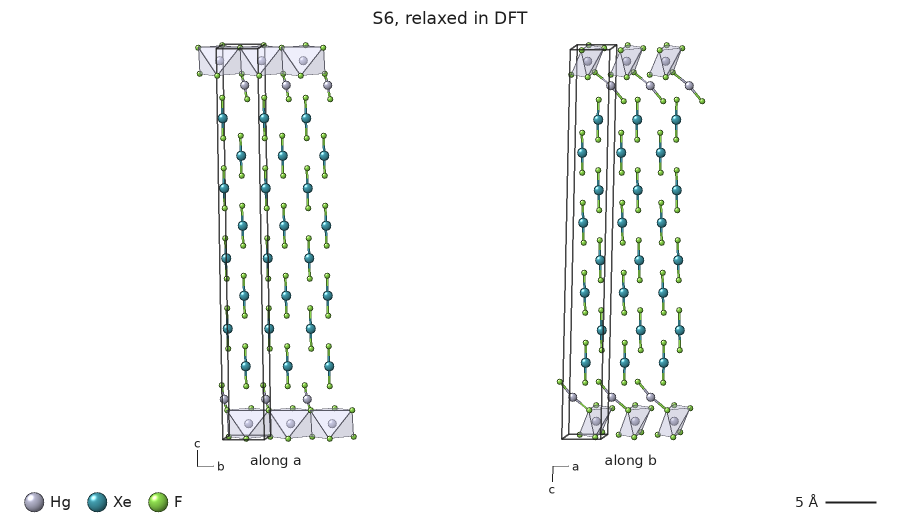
S6, relaxed in DFT, seen along a (left) and along b (right), with its conventional cell outlined. Polyhedra are drawn round Hg where four to nine neighbours enclose it.

Volume 18.22 Å³/atom. Energy +5.6 meV/atom above DFT's lowest, where the learned potential had +5.4 above its own lowest of these.
On the final k-mesh, 6×6×1, the largest force is 0.025 eV/Å.
The gap is 2.01 eV, and the smallest direct one 2.27 eV.
The valence top lies at k = (0.000, 0.500, 0.000) in the calculated cell's axes, and is, by the weights at the k-mesh's own edge, 55% F p, 35% Hg d, 5% Hg s and 4% Xe p. Its inverse masses along x, y and z are 0.15, -0.37 and 0.00 per electron mass.
The conduction bottom lies at k = (0.000, 0.000, 0.000) in the calculated cell's axes, and is, by the weights at the k-mesh's own edge, 32% Hg s, 31% F p, 19% Hg d, 10% F s and 6% Xe p. Its inverse masses along x, y and z are 1.82, 1.33 and 0.00 per electron mass.
The relaxation and the bands in r²SCAN+rVV10 took 4034 s on 16 CPU cores (AMD EPYC).
In our DFT code, on that code's own k-mesh, r²SCAN without rVV10 gives a gap of 2.05 eV and the hybrid with 34.7% exact exchange 5.22 eV. That share is 1/ε∞, with ε∞ = 2.88 from r²SCAN's linear response for S1, since this one's own ε∞ wasn't calculated. Adding the shift gives 5.18 eV.
The density of states per eV and atom, smeared by 0.1 eV, against the energy in eV from the valence top. An orbital's share counts only what lies in the atoms' spheres. Energies with no states are left out. Columns: total, F p, Xe p, Xe d, Hg s, Hg d.
-6.8: 0.02 0.01 0.01 0.00 0.00 0.00
-6.6: 0.49 0.24 0.15 0.00 0.00 0.01
-6.4: 0.97 0.49 0.31 0.00 0.00 0.00
-6.2: 0.58 0.30 0.19 0.00 0.00 0.00
-6.0: 0.15 0.08 0.05 0.00 0.00 0.00
-5.8: 0.23 0.08 0.00 0.00 0.00 0.10
-5.6: 0.50 0.18 0.00 0.00 0.01 0.22
-5.4: 0.34 0.12 0.01 0.00 0.01 0.14
-5.2: 0.35 0.11 0.04 0.00 0.00 0.11
-5.0: 0.71 0.21 0.07 0.00 0.00 0.25
-4.8: 0.92 0.29 0.12 0.00 0.00 0.27
-4.6: 1.00 0.34 0.16 0.00 0.01 0.24
-4.4: 1.03 0.35 0.17 0.00 0.01 0.25
-4.2: 1.03 0.33 0.14 0.00 0.00 0.33
-4.0: 1.40 0.42 0.16 0.01 0.00 0.53
-3.8: 1.48 0.40 0.15 0.01 0.00 0.65
-3.6: 0.92 0.33 0.11 0.01 0.01 0.28
-3.4: 0.70 0.31 0.05 0.01 0.01 0.17
-3.2: 0.78 0.43 0.04 0.01 0.01 0.12
-3.0: 1.30 0.86 0.05 0.03 0.01 0.10
-2.8: 1.76 1.21 0.07 0.04 0.00 0.10
-2.6: 2.14 1.53 0.07 0.05 0.00 0.11
-2.4: 1.59 1.16 0.04 0.03 0.00 0.09
-2.2: 0.97 0.72 0.01 0.01 0.00 0.08
-2.0: 0.47 0.31 0.02 0.00 0.00 0.05
-1.8: 0.51 0.30 0.07 0.00 0.00 0.04
-1.6: 0.95 0.53 0.16 0.00 0.00 0.07
-1.4: 1.14 0.62 0.21 0.00 0.00 0.09
-1.2: 1.10 0.57 0.24 0.00 0.00 0.10
-1.0: 1.22 0.60 0.31 0.00 0.00 0.10
-0.8: 1.34 0.64 0.37 0.00 0.00 0.10
-0.6: 0.81 0.36 0.25 0.00 0.01 0.07
-0.4: 0.54 0.25 0.10 0.00 0.01 0.11
-0.2: 0.39 0.20 0.02 0.00 0.01 0.12
0.0: 0.13 0.07 0.00 0.00 0.01 0.04
0.2: 0.01 0.00 0.00 0.00 0.00 0.00
2.0: 0.01 0.00 0.00 0.00 0.00 0.00
2.2: 0.01 0.00 0.00 0.00 0.00 0.00
2.4: 0.02 0.01 0.00 0.00 0.00 0.00
2.6: 0.05 0.01 0.01 0.00 0.00 0.00
2.8: 0.13 0.04 0.04 0.00 0.00 0.00
3.0: 0.20 0.06 0.07 0.00 0.00 0.00
3.2: 0.51 0.16 0.21 0.00 0.01 0.00
3.4: 0.63 0.20 0.27 0.00 0.01 0.00
3.6: 0.47 0.16 0.19 0.00 0.01 0.00
3.8: 0.30 0.10 0.11 0.00 0.02 0.00
4.0: 0.11 0.04 0.03 0.00 0.01 0.00
4.2: 0.04 0.01 0.01 0.00 0.01 0.00
4.4: 0.07 0.02 0.00 0.00 0.02 0.00
4.6: 0.10 0.03 0.00 0.00 0.03 0.00
4.8: 0.08 0.02 0.00 0.00 0.02 0.00
5.0: 0.15 0.04 0.00 0.00 0.05 0.01
5.2: 0.16 0.05 0.00 0.00 0.06 0.01
5.4: 0.21 0.06 0.00 0.00 0.08 0.01
5.6: 0.10 0.03 0.00 0.00 0.04 0.00
5.8: 0.01 0.00 0.00 0.00 0.00 0.00
7.6: 0.01 0.00 0.00 0.00 0.00 0.00
7.8: 0.01 0.00 0.00 0.00 0.00 0.00
8.0: 0.05 0.00 0.00 0.01 0.00 0.00
8.2: 0.08 0.00 0.00 0.01 0.00 0.00
8.4: 0.14 0.01 0.00 0.01 0.00 0.00
8.6: 0.28 0.02 0.00 0.03 0.00 0.00
8.8: 0.37 0.03 0.00 0.03 0.00 0.00
9.0: 0.36 0.03 0.00 0.03 0.01 0.00
9.2: 0.32 0.03 0.00 0.02 0.01 0.00
9.4: 0.33 0.03 0.01 0.03 0.00 0.00
9.6: 0.49 0.03 0.02 0.06 0.00 0.00
9.8: 0.65 0.04 0.02 0.08 0.01 0.00
10.0: 0.43 0.03 0.01 0.06 0.00 0.00
10.2: 0.31 0.02 0.01 0.04 0.00 0.00
10.4: 0.31 0.03 0.01 0.03 0.00 0.00
10.6: 0.26 0.03 0.01 0.04 0.00 0.00
10.8: 0.59 0.06 0.01 0.10 0.00 0.00
11.0: 0.89 0.09 0.02 0.15 0.00 0.00
11.2: 0.83 0.06 0.03 0.14 0.00 0.00

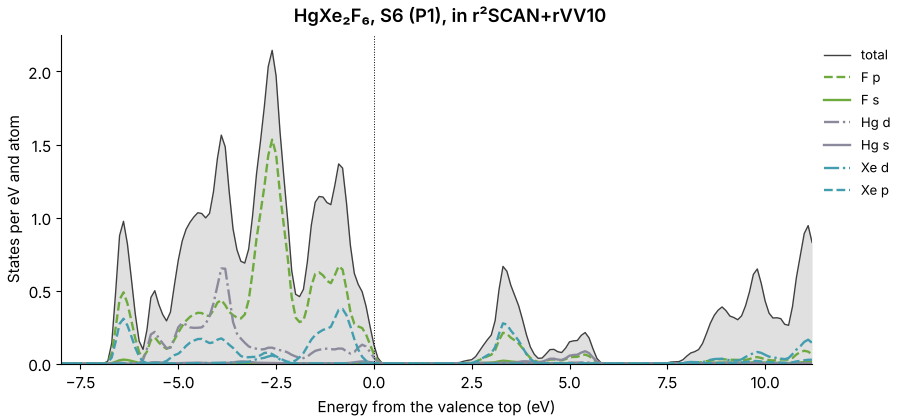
Density of states of S6, smeared by 0.1 eV. The gap on the k-mesh is 2.01 eV. The valence top has most weight on F p, and the conduction bottom on Hg s. No bands along a path were calculated for this cell of 36 atoms.

S7, an ordered state, has 54 atoms in the cell that was calculated.
Its relaxation, from the learned potential's structure, with the volume in Å³/atom, the pressure in GPa, the largest force in eV/Å and the energy in meV/atom above the last step's:
18.438 +1.31 0.385 +3.56
18.072 +1.80 0.422 +3.72
18.333 +0.84 0.249 +1.49
18.219 +0.16 0.172 +0.45
18.141 -0.13 0.136 +0.44
18.168 -0.01 0.055 +0.04
18.146 +0.09 0.205 +0.14
18.138 +0.08 0.035 0.00
Relaxed:
P1; a 4.015, b 4.135, c 59.044, α 91.4, β 91.7, γ 90.1
Hg 0.989 0.267 0.870
Hg 0.308 0.637 0.920
Hg 0.441 0.725 0.734
Hg 0.956 0.239 0.780
Hg 0.474 0.754 0.826
Hg 0.916 0.212 0.689
Xe 0.522 0.625 0.395
Xe 0.045 0.143 0.455
Xe 0.830 0.990 0.975
Xe 0.943 0.070 0.215
Xe 0.468 0.588 0.275
Xe 0.997 0.106 0.335
Xe 0.353 0.516 0.035
Xe 0.881 0.034 0.095
Xe 0.414 0.552 0.155
Xe 0.571 0.661 0.515
Xe 0.094 0.178 0.574
Xe 0.621 0.696 0.635
F 0.511 0.616 0.361
F 0.015 0.116 0.369
F 0.028 0.135 0.420
F 0.532 0.634 0.429
F 0.558 0.653 0.480
F 0.062 0.152 0.489
F 0.928 0.062 0.181
F 0.435 0.562 0.189
F 0.452 0.580 0.241
F 0.958 0.078 0.249
F 0.979 0.097 0.301
F 0.484 0.596 0.309
F 0.342 0.508 0.001
F 0.842 0.014 0.009
F 0.860 0.026 0.061
F 0.364 0.525 0.070
F 0.900 0.043 0.129
F 0.394 0.543 0.121
F 0.914 0.765 0.848
F 0.420 0.262 0.849
F 0.770 0.320 0.902
F 0.285 0.794 0.887
F 0.816 0.961 0.941
F 0.319 0.471 0.951
F 0.518 0.218 0.711
F 0.010 0.720 0.712
F 0.866 0.731 0.757
F 0.368 0.232 0.757
F 0.546 0.246 0.803
F 0.047 0.746 0.803
F 0.079 0.171 0.540
F 0.583 0.670 0.549
F 0.603 0.686 0.601
F 0.107 0.186 0.609
F 0.202 0.204 0.661
F 0.649 0.706 0.669
Hg has 2 to 6 F at 1.98–2.51 Å (uncounted ones from 2.50); Xe has 2 F at 2.01–2.04 Å.
By those neighbours, the Hg polyhedra share corners and edges with one another and form isolated groups and sheets; no two Xe share an anion. All the bonds between cations and anions together form isolated groups and sheets.

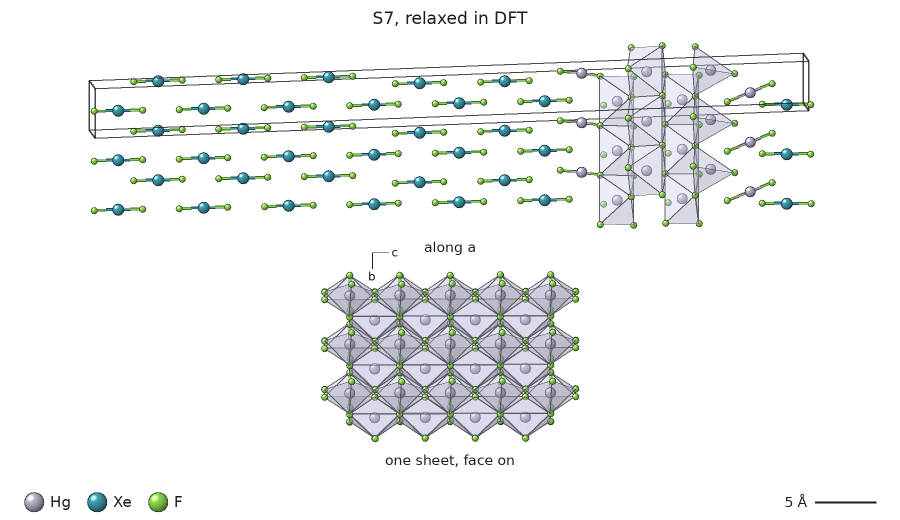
S7, relaxed in DFT, seen along a (above) and as one sheet, face on (below), with its conventional cell outlined. Polyhedra are drawn round Hg where four to nine neighbours enclose it.

Volume 18.14 Å³/atom. Energy +5.6 meV/atom above DFT's lowest, where the learned potential had +6.2 above its own lowest of these.
On the final k-mesh, 6×6×1, the largest force is 0.035 eV/Å.
The gap is 1.58 eV, and direct.
The valence top lies at k = (0.000, 0.000, 0.000) in the calculated cell's axes, and is, by the weights at the k-mesh's own edge, 60% Xe p and 40% F p. Its inverse masses along x, y and z are 1.32, 0.24 and 0.00 per electron mass.
The conduction bottom lies at k = (0.000, 0.000, 0.000) in the calculated cell's axes, and is, by the weights at the k-mesh's own edge, 42% Hg s, 27% F p, 17% Hg d and 12% F s. Its inverse masses along x, y and z are 2.21, 1.66 and 0.00 per electron mass.
The relaxation and the bands in r²SCAN+rVV10 took 11593 s on 16 CPU cores (AMD EPYC).
In our DFT code, on that code's own k-mesh, r²SCAN without rVV10 gives a gap of 1.63 eV and the hybrid with 34.7% exact exchange 4.63 eV. That share is 1/ε∞, with ε∞ = 2.88 from r²SCAN's linear response for S1, since this one's own ε∞ wasn't calculated. Adding the shift gives 4.57 eV.
The density of states per eV and atom, smeared by 0.1 eV, against the energy in eV from the valence top. An orbital's share counts only what lies in the atoms' spheres. Energies with no states are left out. Columns: total, F p, Xe p, Xe d, Hg s, Hg p, Hg d.
-6.6: 0.10 0.05 0.03 0.00 0.00 0.00 0.00
-6.4: 0.39 0.20 0.12 0.00 0.00 0.00 0.00
-6.2: 0.94 0.46 0.28 0.00 0.00 0.00 0.03
-6.0: 0.77 0.37 0.20 0.00 0.00 0.00 0.07
-5.8: 0.52 0.22 0.07 0.00 0.01 0.00 0.14
-5.6: 0.50 0.18 0.01 0.00 0.01 0.00 0.21
-5.4: 0.20 0.06 0.00 0.00 0.00 0.00 0.09
-5.2: 0.41 0.11 0.01 0.00 0.00 0.00 0.20
-5.0: 0.67 0.19 0.04 0.00 0.00 0.00 0.28
-4.8: 0.73 0.22 0.07 0.00 0.00 0.00 0.26
-4.6: 0.85 0.26 0.11 0.00 0.00 0.00 0.26
-4.4: 1.05 0.32 0.15 0.00 0.01 0.00 0.33
-4.2: 1.22 0.34 0.16 0.00 0.00 0.00 0.44
-4.0: 1.39 0.34 0.15 0.00 0.00 0.00 0.62
-3.8: 1.18 0.36 0.17 0.00 0.01 0.00 0.41
-3.6: 0.97 0.39 0.16 0.01 0.01 0.00 0.18
-3.4: 0.80 0.36 0.10 0.01 0.01 0.00 0.14
-3.2: 0.61 0.33 0.05 0.01 0.01 0.01 0.08
-3.0: 0.91 0.57 0.04 0.01 0.01 0.01 0.09
-2.8: 1.39 0.93 0.05 0.03 0.00 0.02 0.10
-2.6: 1.80 1.25 0.08 0.04 0.00 0.02 0.09
-2.4: 1.95 1.41 0.07 0.05 0.00 0.01 0.09
-2.2: 1.57 1.17 0.04 0.03 0.00 0.01 0.07
-2.0: 1.03 0.77 0.02 0.01 0.00 0.01 0.06
-1.8: 0.64 0.45 0.03 0.00 0.00 0.00 0.05
-1.6: 0.74 0.45 0.08 0.00 0.00 0.00 0.08
-1.4: 0.90 0.51 0.14 0.00 0.00 0.00 0.09
-1.2: 1.08 0.57 0.21 0.00 0.00 0.00 0.10
-1.0: 1.08 0.55 0.24 0.00 0.00 0.00 0.10
-0.8: 1.09 0.50 0.31 0.00 0.00 0.00 0.10
-0.6: 1.10 0.47 0.36 0.00 0.01 0.00 0.09
-0.4: 0.87 0.37 0.25 0.00 0.01 0.00 0.10
-0.2: 0.46 0.20 0.11 0.00 0.01 0.00 0.07
0.0: 0.07 0.03 0.02 0.00 0.00 0.00 0.01
2.0: 0.01 0.00 0.00 0.00 0.00 0.00 0.00
2.2: 0.01 0.00 0.00 0.00 0.00 0.00 0.00
2.4: 0.02 0.00 0.00 0.00 0.00 0.00 0.00
2.6: 0.02 0.01 0.00 0.00 0.00 0.00 0.00
2.8: 0.05 0.01 0.01 0.00 0.00 0.00 0.00
3.0: 0.13 0.04 0.04 0.00 0.01 0.00 0.00
3.2: 0.25 0.08 0.09 0.00 0.01 0.00 0.00
3.4: 0.48 0.15 0.19 0.00 0.01 0.00 0.00
3.6: 0.62 0.20 0.25 0.00 0.01 0.00 0.00
3.8: 0.48 0.16 0.19 0.00 0.01 0.00 0.00
4.0: 0.30 0.11 0.11 0.00 0.01 0.00 0.00
4.2: 0.14 0.05 0.04 0.00 0.02 0.00 0.00
4.4: 0.11 0.03 0.01 0.00 0.03 0.00 0.00
4.6: 0.10 0.03 0.00 0.00 0.04 0.00 0.00
4.8: 0.11 0.03 0.00 0.00 0.04 0.00 0.00
5.0: 0.14 0.04 0.00 0.00 0.05 0.00 0.01
5.2: 0.20 0.06 0.00 0.00 0.07 0.00 0.01
5.4: 0.14 0.04 0.00 0.00 0.06 0.00 0.01
5.6: 0.01 0.00 0.00 0.00 0.01 0.00 0.00
7.2: 0.01 0.00 0.00 0.00 0.00 0.00 0.00
7.4: 0.01 0.00 0.00 0.00 0.00 0.00 0.00
7.6: 0.01 0.00 0.00 0.00 0.00 0.00 0.00
7.8: 0.03 0.00 0.00 0.00 0.00 0.01 0.00
8.0: 0.05 0.00 0.00 0.00 0.00 0.01 0.00
8.2: 0.08 0.00 0.00 0.01 0.00 0.01 0.00
8.4: 0.15 0.01 0.00 0.01 0.00 0.02 0.00
8.6: 0.22 0.02 0.00 0.01 0.00 0.04 0.00
8.8: 0.32 0.02 0.00 0.02 0.01 0.05 0.00
9.0: 0.39 0.03 0.00 0.03 0.01 0.06 0.00
9.2: 0.35 0.03 0.00 0.03 0.01 0.04 0.00
9.4: 0.28 0.02 0.00 0.02 0.00 0.04 0.00
9.6: 0.27 0.02 0.01 0.03 0.00 0.02 0.00
9.8: 0.43 0.03 0.01 0.06 0.00 0.02 0.00
10.0: 0.59 0.04 0.02 0.08 0.00 0.03 0.00
10.2: 0.42 0.03 0.01 0.06 0.00 0.03 0.00
10.4: 0.34 0.03 0.01 0.05 0.00 0.03 0.00
10.6: 0.24 0.02 0.01 0.03 0.00 0.03 0.00
10.8: 0.26 0.02 0.00 0.03 0.00 0.03 0.00
11.0: 0.60 0.06 0.01 0.09 0.00 0.04 0.00
11.2: 0.87 0.09 0.02 0.15 0.00 0.04 0.00

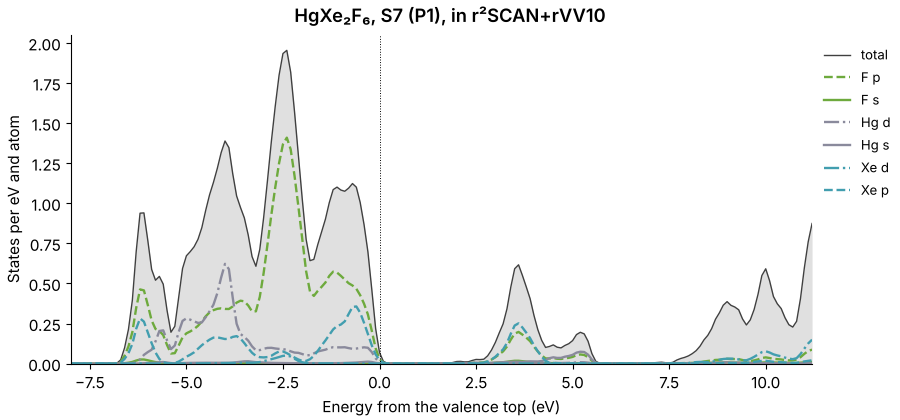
Density of states of S7, smeared by 0.1 eV. The gap on the k-mesh is 1.58 eV. The valence top has most weight on Xe p, and the conduction bottom on Hg s. No bands along a path were calculated for this cell of 54 atoms.

S79, an ordered state, has 18 atoms in the cell that was calculated.
Relaxed:
Aea2; a 6.576, b 6.577, c 15.639, α 90.0, β 90.0, γ 90.0
Hg 4a 0.500 0.500 0.857
Xe 4a 0.000 0.500 0.708
Xe 4a 0.000 0.000 0.507
F 8b 0.473 0.305 0.704
F 8b 0.194 0.473 0.511
F 8b 0.284 0.717 0.857
Hg has 2 F at 2.02 Å; Xe has 2 F at 2.02 Å.
By those neighbours, no two Hg share an anion; no two Xe share an anion. All the bonds between cations and anions together form isolated groups.
Volume 18.79 Å³/atom. Energy +19.5 meV/atom above DFT's lowest, where the learned potential had +15.6 above its own lowest of these.
On the final k-mesh, 4×4×3, the largest force is 0.009 eV/Å.
The gap is 2.84 eV, and the smallest direct one 3.27 eV.
The valence top lies at Γ, and is, by the weights at the k-mesh's own edge, 51% F p, 30% Hg d, 14% Hg s and 4% Xe p. Its inverse masses along x, y and z are 0.89, 0.89 and 0.21 per electron mass.
The conduction bottom lies at Z, and is, by the weights at the k-mesh's own edge, 51% Xe p, 35% F p, 5% F s and 3% Xe f, 2-fold degenerate or nearly so. Its inverse masses along x, y and z, as a mean over those bands, are 1.78, 0.41 and 0.16 per electron mass.
The relaxation and the bands in r²SCAN+rVV10 took 1296 s on 16 CPU cores (Intel(R) Xeon(R) Processor @ 2.80GHz).
In our DFT code, on that code's own k-mesh, r²SCAN without rVV10 gives a gap of 2.96 eV and the hybrid with 34.7% exact exchange 5.99 eV. That share is 1/ε∞, with ε∞ = 2.88 from r²SCAN's linear response for S1, since this one's own ε∞ wasn't calculated. Adding the shift gives 5.88 eV.

S8, an ordered state, has 36 atoms in the cell that was calculated.
Its relaxation, from the learned potential's structure, with the volume in Å³/atom, the pressure in GPa, the largest force in eV/Å and the energy in meV/atom above the last step's:
18.408 +1.31 0.385 +3.19
18.773 +0.87 0.381 +3.63
18.302 +0.43 0.145 +0.49
18.288 -0.05 0.046 +0.08
18.182 -0.07 0.069 +0.08
18.207 -0.02 0.022 0.00
Relaxed:
P21; a 4.218, b 3.960, c 39.242, α 90.0, β 90.1, γ 90.0
Hg 2a 0.751 0.894 0.103
Hg 2a 0.250 0.260 0.034
Xe 2a 0.750 0.663 0.275
Xe 2a 0.250 0.156 0.185
Xe 2a 0.750 0.665 0.455
Xe 2a 0.250 0.165 0.365
F 2a 0.750 0.312 0.070
F 2a 0.250 0.672 0.999
F 2a 0.250 0.827 0.067
F 2a 0.252 0.132 0.133
F 2a 0.751 0.662 0.224
F 2a 0.751 0.575 0.144
F 2a 0.249 0.166 0.236
F 2a 0.251 0.165 0.313
F 2a 0.751 0.665 0.404
F 2a 0.749 0.665 0.326
F 2a 0.249 0.165 0.416
F 2a 0.251 0.165 0.494
Hg has 2 or 6 F at 2.03–2.55 Å (uncounted ones from 2.55); Xe has 2 F at 2.01–2.04 Å.
By those neighbours, the Hg polyhedra share corners and edges with one another and form sheets; no two Xe share an anion. All the bonds between cations and anions together form isolated groups and sheets.

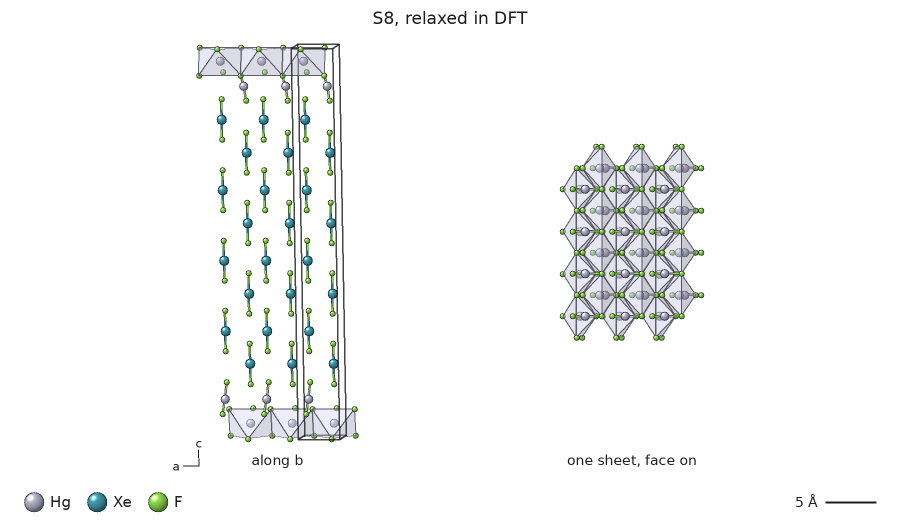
S8, relaxed in DFT, seen along b (left) and as one sheet, face on (right), with its conventional cell outlined. Polyhedra are drawn round Hg where four to nine neighbours enclose it.

Volume 18.21 Å³/atom. Energy +6.2 meV/atom above DFT's lowest, where the learned potential had +6.4 above its own lowest of these.
On the final k-mesh, 6×6×1, the largest force is 0.025 eV/Å.
The gap is 2.06 eV, and the smallest direct one 2.20 eV.
The valence top lies at k = (0.000, 0.500, 0.000) in the calculated cell's axes, and is, by the weights at the k-mesh's own edge, 56% F p, 34% Hg d, 5% Hg s and 5% Xe p, 2-fold degenerate or nearly so. Its inverse masses along x, y and z, as a mean over those bands, are 0.24, 0.15 and 0.00 per electron mass.
The conduction bottom lies at k = (0.000, 0.000, 0.000) in the calculated cell's axes, and is, by the weights at the k-mesh's own edge, 33% Hg s, 31% F p, 18% Hg d, 10% F s and 5% Xe p. Its inverse masses along x, y and z are 1.36, 1.83 and 0.00 per electron mass.
The relaxation and the bands in r²SCAN+rVV10 took 2310 s on 16 CPU cores (AMD EPYC).
In our DFT code, on that code's own k-mesh, r²SCAN without rVV10 gives a gap of 2.10 eV and the hybrid with 34.7% exact exchange 5.27 eV. That share is 1/ε∞, with ε∞ = 2.88 from r²SCAN's linear response for S1, since this one's own ε∞ wasn't calculated. Adding the shift gives 5.23 eV.
The density of states per eV and atom, smeared by 0.1 eV, against the energy in eV from the valence top. An orbital's share counts only what lies in the atoms' spheres. Energies with no states are left out. Columns: total, F p, Xe p, Xe d, Hg s, Hg d.
-6.6: 0.20 0.10 0.06 0.00 0.00 0.00
-6.4: 0.94 0.47 0.29 0.00 0.00 0.01
-6.2: 0.76 0.38 0.24 0.00 0.00 0.00
-6.0: 0.29 0.14 0.09 0.00 0.00 0.00
-5.8: 0.14 0.05 0.01 0.00 0.00 0.05
-5.6: 0.41 0.14 0.00 0.00 0.01 0.18
-5.4: 0.42 0.15 0.00 0.00 0.01 0.18
-5.2: 0.35 0.12 0.02 0.00 0.01 0.13
-5.0: 0.69 0.20 0.06 0.00 0.00 0.26
-4.8: 0.81 0.25 0.10 0.00 0.00 0.25
-4.6: 0.99 0.33 0.15 0.00 0.01 0.24
-4.4: 1.02 0.34 0.17 0.00 0.01 0.24
-4.2: 1.01 0.33 0.15 0.00 0.00 0.29
-4.0: 1.23 0.37 0.15 0.00 0.00 0.45
-3.8: 1.57 0.43 0.17 0.01 0.00 0.67
-3.6: 1.10 0.36 0.12 0.01 0.01 0.39
-3.4: 0.75 0.32 0.07 0.01 0.01 0.18
-3.2: 0.68 0.34 0.04 0.01 0.01 0.12
-3.0: 1.10 0.70 0.04 0.02 0.01 0.10
-2.8: 1.60 1.09 0.06 0.04 0.00 0.10
-2.6: 2.06 1.46 0.07 0.05 0.00 0.10
-2.4: 1.86 1.36 0.05 0.04 0.00 0.09
-2.2: 1.15 0.85 0.02 0.01 0.00 0.07
-2.0: 0.55 0.39 0.01 0.00 0.00 0.05
-1.8: 0.49 0.29 0.05 0.00 0.00 0.05
-1.6: 0.90 0.51 0.14 0.00 0.00 0.07
-1.4: 1.06 0.58 0.20 0.00 0.00 0.08
-1.2: 1.15 0.61 0.23 0.00 0.00 0.10
-1.0: 1.13 0.57 0.27 0.00 0.00 0.10
-0.8: 1.40 0.68 0.38 0.00 0.00 0.11
-0.6: 0.99 0.44 0.31 0.00 0.00 0.08
-0.4: 0.52 0.23 0.14 0.00 0.01 0.07
-0.2: 0.52 0.26 0.04 0.00 0.02 0.14
0.0: 0.18 0.09 0.01 0.00 0.01 0.05
0.2: 0.01 0.00 0.00 0.00 0.00 0.00
2.0: 0.01 0.00 0.00 0.00 0.00 0.00
2.2: 0.01 0.00 0.00 0.00 0.00 0.00
2.4: 0.02 0.00 0.00 0.00 0.00 0.00
2.6: 0.03 0.01 0.01 0.00 0.00 0.00
2.8: 0.11 0.03 0.03 0.00 0.01 0.00
3.0: 0.18 0.05 0.06 0.00 0.00 0.00
3.2: 0.39 0.12 0.15 0.00 0.01 0.00
3.4: 0.67 0.21 0.28 0.00 0.01 0.00
3.6: 0.50 0.17 0.21 0.00 0.01 0.00
3.8: 0.36 0.12 0.14 0.00 0.01 0.00
4.0: 0.15 0.05 0.05 0.00 0.01 0.00
4.2: 0.05 0.02 0.01 0.00 0.01 0.00
4.4: 0.05 0.01 0.00 0.00 0.02 0.00
4.6: 0.10 0.03 0.00 0.00 0.04 0.00
4.8: 0.10 0.03 0.00 0.00 0.04 0.00
5.0: 0.14 0.04 0.00 0.00 0.05 0.01
5.2: 0.14 0.04 0.00 0.00 0.05 0.00
5.4: 0.18 0.05 0.00 0.00 0.07 0.01
5.6: 0.14 0.04 0.00 0.00 0.06 0.01
5.8: 0.02 0.01 0.00 0.00 0.01 0.00
7.6: 0.01 0.00 0.00 0.00 0.00 0.00
7.8: 0.01 0.00 0.00 0.00 0.00 0.00
8.0: 0.03 0.00 0.00 0.01 0.00 0.00
8.2: 0.08 0.00 0.00 0.01 0.00 0.00
8.4: 0.12 0.01 0.00 0.01 0.00 0.00
8.6: 0.23 0.02 0.00 0.02 0.00 0.00
8.8: 0.35 0.03 0.00 0.03 0.00 0.00
9.0: 0.38 0.03 0.00 0.03 0.01 0.00
9.2: 0.31 0.02 0.00 0.02 0.01 0.00
9.4: 0.29 0.02 0.01 0.02 0.00 0.00
9.6: 0.42 0.03 0.01 0.05 0.00 0.00
9.8: 0.64 0.04 0.02 0.07 0.01 0.00
10.0: 0.50 0.03 0.01 0.07 0.00 0.00
10.2: 0.34 0.02 0.01 0.05 0.00 0.00
10.4: 0.31 0.03 0.01 0.04 0.00 0.00
10.6: 0.27 0.03 0.01 0.03 0.00 0.00
10.8: 0.46 0.05 0.01 0.07 0.00 0.00
11.0: 0.75 0.08 0.02 0.13 0.00 0.00
11.2: 0.91 0.08 0.03 0.16 0.00 0.00

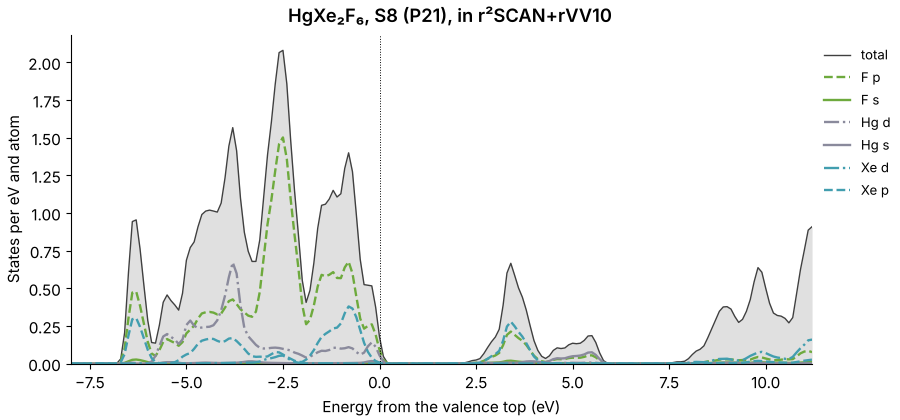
Density of states of S8, smeared by 0.1 eV. The gap on the k-mesh is 2.06 eV. The valence top has most weight on F p, and the conduction bottom on Hg s. No bands along a path were calculated for this cell of 36 atoms.

S95, an ordered state, has 36 atoms in the cell that was calculated.
Relaxed:
P1; a 6.550, b 6.632, c 15.635, α 89.9, β 90.0, γ 90.0
Hg 0.985 0.551 0.654
Hg 0.485 0.051 0.653
Hg 0.985 0.552 0.342
Hg 0.485 0.052 0.342
Xe 0.987 0.553 0.002
Xe 0.486 0.053 0.002
Xe 0.985 0.051 0.803
Xe 0.485 0.550 0.803
Xe 0.985 0.052 0.193
Xe 0.484 0.552 0.193
Xe 0.985 0.051 0.498
Xe 0.485 0.552 0.497
F 0.293 0.051 0.498
F 0.177 0.556 0.498
F 0.486 0.356 0.002
F 0.983 0.856 0.002
F 0.179 0.513 0.807
F 0.290 0.014 0.807
F 0.515 0.855 0.190
F 0.955 0.355 0.190
F 0.776 0.328 0.654
F 0.194 0.773 0.654
F 0.701 0.268 0.342
F 0.768 0.768 0.343
F 0.454 0.250 0.189
F 0.015 0.750 0.189
F 0.679 0.087 0.806
F 0.790 0.587 0.807
F 0.694 0.828 0.653
F 0.275 0.273 0.653
F 0.201 0.335 0.343
F 0.268 0.835 0.342
F 0.677 0.051 0.498
F 0.793 0.547 0.498
F 0.990 0.250 0.001
F 0.485 0.750 0.001
Hg has 2 F at 2.02 Å; Xe has 2 F at 2.01–2.02 Å.
By those neighbours, no two Hg share an anion; no two Xe share an anion. All the bonds between cations and anions together form isolated groups.
Volume 18.86 Å³/atom. Energy +19.8 meV/atom above DFT's lowest, where the learned potential had +16.3 above its own lowest of these.
On the final k-mesh, 4×4×2, the largest force is 0.062 eV/Å.
The gap is 2.70 eV, and the smallest direct one 3.18 eV.
The valence top lies at k = (0.000, 0.000, 0.000) in the calculated cell's axes, and is, by the weights at the k-mesh's own edge, 51% F p, 31% Hg d and 14% Hg s. Its inverse masses along x, y and z are 0.97, 0.87 and 0.15 per electron mass.
The conduction bottom lies at k = (0.500, 0.000, 0.000) in the calculated cell's axes, and is, by the weights at the k-mesh's own edge, 49% Xe p, 34% F p, 5% F s, 4% Hg d and 3% Xe f, 2-fold degenerate or nearly so. Its inverse masses along x, y and z, as a mean over those bands, are 1.98, 0.48 and 0.01 per electron mass.
The relaxation and the bands in r²SCAN+rVV10 took 2755 s on 16 CPU cores (AMD EPYC).
In our DFT code, on that code's own k-mesh, r²SCAN without rVV10 gives a gap of 2.84 eV and the hybrid with 34.7% exact exchange 5.86 eV. That share is 1/ε∞, with ε∞ = 2.88 from r²SCAN's linear response for S1, since this one's own ε∞ wasn't calculated. Adding the shift gives 5.72 eV.
